# The electronic structure of K3CrB2O6, state by state

The nominal charges in K3CrB2O6 are K +1, Cr +3, B +3 and O -2. A search with a learned interatomic potential found its low states, of which a few were chosen to stand for the rest. The states were relaxed in DFT (VASP 6.6.1, r²SCAN+rVV10, PAW, a cutoff of 600 eV, no spin-orbit coupling and no U), keeping their symmetry. They were picked by the potential's energies, as the lowest states of the close polymorphs and of some unlike ones, so some low states are left out. The relaxations used a coarser k-mesh than the final energies and bands. Spins started parallel, so other magnetic orders weren't tried here. A structure is given by its space group, its conventional cell in Å and degrees, and one atom of each site, with its Wyckoff position and fractional coordinates. Wave vectors and meshes refer to the primitive cell that was calculated, which isn't always the one printed. An atom's neighbours are those within 1.2 times the distance of its nearest, with each distance scaled by the two atoms' covalent radii, and any within the sum of those radii.

S1, an ordered state of polymorph S2, has 24 atoms in the cell that was calculated.
Its relaxation, from the learned potential's structure, with the volume in Å³/atom, the pressure in GPa, the largest force in eV/Å and the energy in meV/atom above the last step's:
13.351 0.00 0.096 +0.26
13.086 +1.18 0.099 +0.76
13.268 +0.01 0.033 0.00
Relaxed:
Cc; a 6.087, b 17.158, c 6.711, α 90.0, β 114.7, γ 90.0
K 4a 0.213 0.180 0.487
K 4a 0.570 0.035 0.559
K 4a 0.688 0.143 0.151
Cr 4a 0.070 0.129 0.883
B 4a 0.620 0.483 0.614
B 4a 0.215 0.257 0.035
O 4a 0.298 0.074 0.152
O 4a 0.894 0.042 0.964
O 4a 0.176 0.055 0.705
O 4a 0.539 0.285 0.569
O 4a 0.795 0.283 0.396
O 4a 0.291 0.330 0.113
K has 6 or 7 O at 2.57–3.02 Å (uncounted ones from 3.11); Cr has 6 O at 1.99–2.03 Å; B has 3 O at 1.36–1.40 Å.
By those neighbours, the K polyhedra share corners, edges and faces with one another and form a three-dimensional network; no two Cr share an anion; no two B share an anion. All the bonds between cations and anions together form a three-dimensional network.

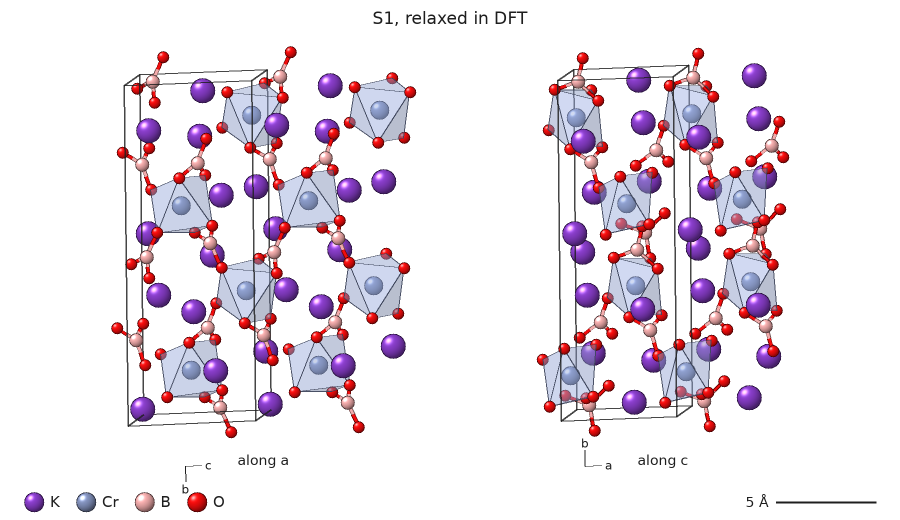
S1, relaxed in DFT, seen along a (left) and along c (right), with its conventional cell outlined. Polyhedra are drawn round Cr, and the bonds of K are left out.

Volume 13.27 Å³/atom. Energy 0.0 meV/atom above DFT's lowest, where the learned potential had 0.0 above its own lowest of these.
On the final k-mesh, 5×4×3, the largest force is 0.036 eV/Å.
The gap is 3.30 eV, and direct to within 0.005 eV.
The valence top lies at 0.5 of the way from Γ to Y in the up spin, and is, by the weights at the k-mesh's own edge, 76% Cr d and 23% O p. Its inverse masses along x, y and z are 0.03, 0.13 and 0.05 per electron mass.
The conduction bottom lies at Γ in the up spin, and is, by the weights at the k-mesh's own edge, 78% Cr d, 13% O p and 3% O s. Its inverse masses along x, y and z are 0.07, 0.33 and 0.21 per electron mass.
The net moment's size is 6.00 μB for the 24 atoms, with Cr 2.69 in the atoms' spheres.
The relaxation and the bands in r²SCAN+rVV10 took 3767 s on 16 CPU cores (Intel(R) Xeon(R) Processor).
The bands nearest the valence top, in eV from it, for the up spin:
Γ: -1.65 -1.43 -0.45 -0.38 -0.33 -0.27 -0.07 0.00 3.31 3.43 3.48 3.67 3.97 5.48 5.65 6.04
Y: -1.57 -1.51 -0.44 -0.40 -0.33 -0.27 -0.02 -0.02 3.38 3.45 3.48 3.54 4.59 4.86 5.71 5.74
M: -1.55 -1.55 -0.36 -0.36 -0.29 -0.29 -0.05 -0.05 3.44 3.44 3.47 3.47 5.54 5.54 5.89 5.89
A: -1.57 -1.57 -0.37 -0.37 -0.27 -0.27 -0.02 -0.02 3.42 3.42 3.52 3.52 5.47 5.47 5.82 5.82
L_2: -1.64 -1.51 -0.40 -0.37 -0.33 -0.27 -0.04 -0.01 3.32 3.43 3.50 3.61 5.48 5.50 5.73 5.84
V_2: -1.61 -1.55 -0.42 -0.36 -0.30 -0.29 -0.05 -0.03 3.38 3.44 3.52 3.61 5.22 5.62 5.69 5.88
0.5 of the way from Γ to Y: -1.57 -1.51 -0.45 -0.37 -0.35 -0.26 -0.06 0.00 3.35 3.41 3.50 3.61 4.17 5.34 5.55 5.93
0.5 of the way from Y to M: -1.63 -1.50 -0.41 -0.36 -0.33 -0.27 -0.04 -0.04 3.40 3.44 3.47 3.52 4.96 5.27 5.72 5.78
0.5 of the way from M to A: -1.57 -1.57 -0.37 -0.37 -0.28 -0.28 -0.04 -0.04 3.43 3.43 3.50 3.50 5.51 5.51 5.83 5.83
0.5 of the way from A to Γ: -1.62 -1.48 -0.40 -0.37 -0.30 -0.27 -0.06 0.00 3.35 3.43 3.48 3.61 4.46 5.55 5.82 6.10
0.5 of the way from L_2 to Γ: -1.65 -1.46 -0.43 -0.37 -0.33 -0.26 -0.05 -0.01 3.32 3.40 3.53 3.63 4.60 5.50 5.61 5.88
0.5 of the way from Γ to V_2: -1.63 -1.47 -0.43 -0.37 -0.33 -0.27 -0.07 -0.01 3.36 3.41 3.51 3.64 4.52 5.51 5.60 5.88
The bands nearest the valence top, in eV from it, for the down spin:
Γ: -2.15 -2.15 -1.90 -1.84 -1.79 -1.74 -1.53 -1.35 3.83 3.84 4.00 4.01 4.03 4.10 4.27 4.58
Y: -2.19 -2.17 -1.99 -1.93 -1.67 -1.64 -1.50 -1.40 3.83 3.90 3.97 4.01 4.14 4.17 4.56 4.71
M: -2.19 -2.19 -1.96 -1.96 -1.72 -1.72 -1.48 -1.48 3.90 3.90 4.03 4.03 4.13 4.13 4.72 4.72
A: -2.27 -2.27 -2.04 -2.04 -1.80 -1.80 -1.47 -1.47 3.96 3.96 4.00 4.00 4.18 4.18 4.69 4.69
L_2: -2.17 -2.15 -2.09 -1.95 -1.84 -1.73 -1.54 -1.40 3.86 3.91 3.97 4.03 4.13 4.17 4.61 4.68
V_2: -2.25 -2.19 -2.08 -1.90 -1.87 -1.62 -1.51 -1.46 3.83 3.91 3.98 4.05 4.12 4.15 4.67 4.73
0.5 of the way from Γ to Y: -2.21 -2.10 -1.99 -1.88 -1.77 -1.63 -1.48 -1.41 3.83 3.89 3.95 4.05 4.10 4.12 4.34 4.62
0.5 of the way from Y to M: -2.22 -2.14 -2.01 -1.91 -1.70 -1.67 -1.54 -1.41 3.85 3.92 4.00 4.02 4.14 4.17 4.61 4.70
0.5 of the way from M to A: -2.20 -2.20 -2.00 -2.00 -1.76 -1.76 -1.47 -1.47 3.93 3.93 4.01 4.01 4.15 4.15 4.71 4.71
0.5 of the way from A to Γ: -2.19 -2.15 -2.01 -1.90 -1.81 -1.81 -1.52 -1.39 3.88 3.90 4.02 4.02 4.12 4.18 4.47 4.61
0.5 of the way from L_2 to Γ: -2.18 -2.12 -2.06 -1.93 -1.82 -1.72 -1.55 -1.37 3.85 3.87 4.00 4.04 4.11 4.17 4.58 4.62
0.5 of the way from Γ to V_2: -2.24 -2.18 -2.01 -1.88 -1.83 -1.68 -1.52 -1.39 3.83 3.88 4.00 4.05 4.10 4.15 4.61 4.66
The density of states per eV and atom, smeared by 0.1 eV, against the energy in eV from the valence top. An orbital's share counts only what lies in the atoms' spheres. Energies with no states are left out. Columns: total, B s, B p, O p, K s, K d, Cr d, up, down.
-7.2: 0.13 0.02 0.00 0.07 0.00 0.00 0.00 0.10 0.03
-7.0: 0.34 0.06 0.00 0.18 0.00 0.00 0.01 0.18 0.17
-6.8: 0.45 0.08 0.00 0.23 0.00 0.00 0.01 0.23 0.21
-6.6: 0.59 0.11 0.00 0.31 0.00 0.00 0.01 0.27 0.32
-6.4: 0.16 0.03 0.00 0.08 0.00 0.00 0.00 0.05 0.11
-6.2: 0.07 0.00 0.01 0.04 0.00 0.00 0.00 0.06 0.01
-6.0: 0.59 0.00 0.08 0.32 0.01 0.00 0.02 0.43 0.16
-5.8: 0.94 0.01 0.13 0.53 0.01 0.01 0.03 0.43 0.51
-5.6: 0.99 0.00 0.14 0.55 0.01 0.01 0.03 0.48 0.51
-5.4: 0.83 0.00 0.12 0.46 0.00 0.00 0.02 0.36 0.47
-5.2: 0.48 0.00 0.06 0.26 0.00 0.00 0.01 0.22 0.26
-5.0: 0.28 0.00 0.03 0.14 0.00 0.00 0.01 0.14 0.14
-4.8: 0.18 0.00 0.02 0.09 0.00 0.00 0.00 0.07 0.11
-4.6: 0.15 0.00 0.02 0.08 0.00 0.00 0.00 0.09 0.06
-4.4: 0.22 0.00 0.02 0.12 0.00 0.00 0.01 0.11 0.12
-4.2: 0.22 0.00 0.02 0.12 0.00 0.00 0.01 0.11 0.11
-4.0: 0.23 0.00 0.01 0.14 0.00 0.00 0.01 0.14 0.09
-3.8: 0.29 0.00 0.01 0.18 0.00 0.00 0.01 0.15 0.15
-3.6: 0.32 0.00 0.01 0.20 0.00 0.00 0.02 0.17 0.15
-3.4: 0.30 0.00 0.01 0.18 0.00 0.00 0.03 0.22 0.09
-3.2: 0.54 0.00 0.01 0.32 0.01 0.00 0.06 0.37 0.17
-3.0: 0.81 0.00 0.02 0.51 0.01 0.01 0.06 0.40 0.41
-2.8: 0.77 0.00 0.01 0.50 0.01 0.01 0.04 0.35 0.42
-2.6: 0.82 0.00 0.01 0.55 0.01 0.01 0.04 0.33 0.49
-2.4: 0.89 0.00 0.01 0.62 0.01 0.01 0.02 0.44 0.45
-2.2: 1.03 0.00 0.01 0.72 0.01 0.01 0.01 0.48 0.54
-2.0: 0.76 0.00 0.00 0.54 0.00 0.01 0.01 0.38 0.38
-1.8: 0.64 0.00 0.00 0.46 0.00 0.01 0.02 0.32 0.33
-1.6: 0.61 0.00 0.00 0.44 0.00 0.00 0.02 0.31 0.30
-1.4: 0.35 0.00 0.00 0.26 0.00 0.00 0.01 0.11 0.24
-1.2: 0.02 0.00 0.00 0.02 0.00 0.00 0.00 0.00 0.02
-0.6: 0.04 0.00 0.00 0.01 0.00 0.00 0.03 0.04 0.00
-0.4: 0.51 0.00 0.01 0.07 0.00 0.00 0.38 0.51 0.00
-0.2: 0.35 0.00 0.00 0.06 0.00 0.00 0.25 0.35 0.00
0.0: 0.32 0.00 0.00 0.06 0.00 0.00 0.21 0.32 0.00
0.2: 0.02 0.00 0.00 0.01 0.00 0.00 0.02 0.02 0.00
3.2: 0.06 0.00 0.00 0.01 0.00 0.00 0.04 0.06 0.00
3.4: 0.44 0.00 0.01 0.07 0.00 0.00 0.31 0.44 0.00
3.6: 0.32 0.00 0.00 0.06 0.00 0.00 0.22 0.31 0.01
3.8: 0.29 0.00 0.00 0.01 0.00 0.00 0.21 0.02 0.27
4.0: 0.61 0.00 0.01 0.03 0.01 0.01 0.46 0.00 0.61
4.2: 0.35 0.00 0.00 0.02 0.01 0.00 0.26 0.01 0.35
4.4: 0.07 0.00 0.00 0.00 0.02 0.00 0.03 0.02 0.05
4.6: 0.32 0.00 0.01 0.03 0.02 0.01 0.19 0.02 0.30
4.8: 0.48 0.00 0.01 0.06 0.02 0.01 0.31 0.02 0.46
5.0: 0.15 0.00 0.00 0.02 0.02 0.00 0.06 0.04 0.11
5.2: 0.11 0.00 0.00 0.01 0.03 0.01 0.01 0.05 0.05
5.4: 0.20 0.00 0.01 0.02 0.03 0.02 0.01 0.13 0.07
5.6: 0.40 0.00 0.03 0.06 0.04 0.06 0.02 0.23 0.17
5.8: 0.45 0.00 0.03 0.07 0.04 0.07 0.02 0.22 0.23
6.0: 0.46 0.00 0.02 0.07 0.05 0.07 0.02 0.21 0.25
6.2: 0.45 0.00 0.02 0.06 0.06 0.09 0.01 0.22 0.24
6.4: 0.24 0.00 0.01 0.03 0.04 0.05 0.01 0.09 0.16
6.6: 0.15 0.00 0.01 0.01 0.03 0.05 0.00 0.09 0.06
6.8: 0.41 0.00 0.02 0.03 0.07 0.16 0.01 0.21 0.20
7.0: 0.29 0.00 0.01 0.02 0.03 0.11 0.00 0.13 0.16
7.2: 0.19 0.00 0.01 0.01 0.02 0.07 0.00 0.10 0.09
7.4: 0.38 0.00 0.02 0.02 0.04 0.15 0.00 0.22 0.16
7.6: 0.58 0.00 0.03 0.04 0.06 0.24 0.01 0.29 0.29
7.8: 0.59 0.00 0.03 0.04 0.06 0.25 0.01 0.30 0.30
8.0: 0.50 0.00 0.03 0.03 0.05 0.21 0.00 0.25 0.25
8.2: 0.47 0.00 0.03 0.03 0.04 0.19 0.00 0.24 0.23
8.4: 0.58 0.00 0.05 0.04 0.04 0.23 0.00 0.29 0.29
8.6: 0.57 0.00 0.04 0.04 0.04 0.24 0.00 0.28 0.28
8.8: 0.55 0.00 0.03 0.03 0.03 0.25 0.00 0.28 0.27

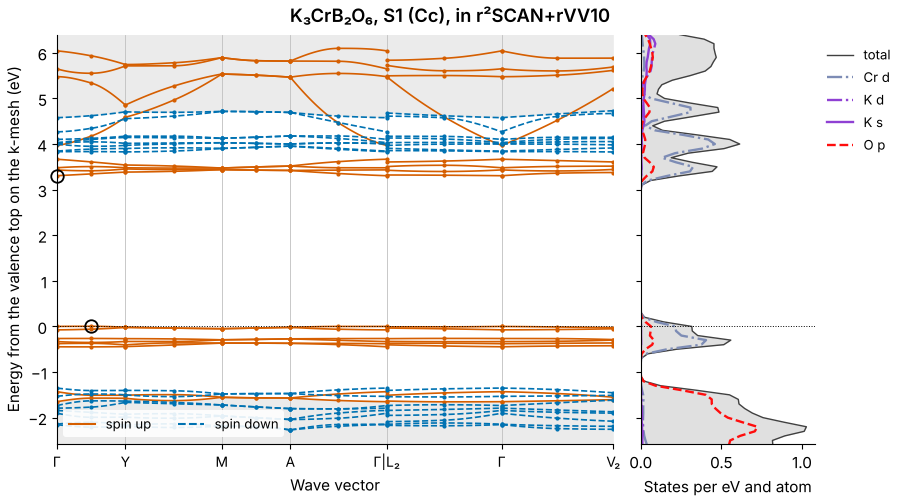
Bands and density of states of S1, in its cell of 24 atoms. The gap is 3.30 eV and direct to within 0.005 eV. The valence top lies between Γ and Y with most weight on Cr d, and the conduction bottom at Γ with most on Cr d. Dots are calculated levels and lines join them in order of energy; only 16 bands round the valence top were kept for each spin, and any others lie in the grey areas. Rings mark the band edges.

S2, an ordered state, has 24 atoms in the cell that was calculated.
Its relaxation, from the learned potential's structure, with the volume in Å³/atom, the pressure in GPa, the largest force in eV/Å and the energy in meV/atom above the last step's:
13.436 0.00 0.096 +0.21
13.169 +1.34 0.106 +0.98
13.384 +0.02 0.031 0.00
Relaxed:
Cc; a 6.007, b 17.409, c 6.807, α 90.0, β 115.5, γ 90.0
K 4a 0.874 0.458 0.420
K 4a 0.043 0.192 0.895
K 4a 0.526 0.133 0.564
Cr 4a 0.382 0.373 0.760
B 4a 0.417 0.489 0.966
B 4a 0.038 0.249 0.434
O 4a 0.110 0.062 0.504
O 4a 0.597 0.178 0.008
O 4a 0.870 0.203 0.471
O 4a 0.691 0.041 0.323
O 4a 0.124 0.213 0.297
O 4a 0.954 0.062 0.047
K has 5 or 6 O at 2.56–3.03 Å (uncounted ones from 3.09); Cr has 6 O at 1.98–2.04 Å; B has 3 O at 1.36–1.39 Å.
By those neighbours, the K polyhedra share corners, edges and faces with one another and form a three-dimensional network; no two Cr share an anion; no two B share an anion. All the bonds between cations and anions together form a three-dimensional network.

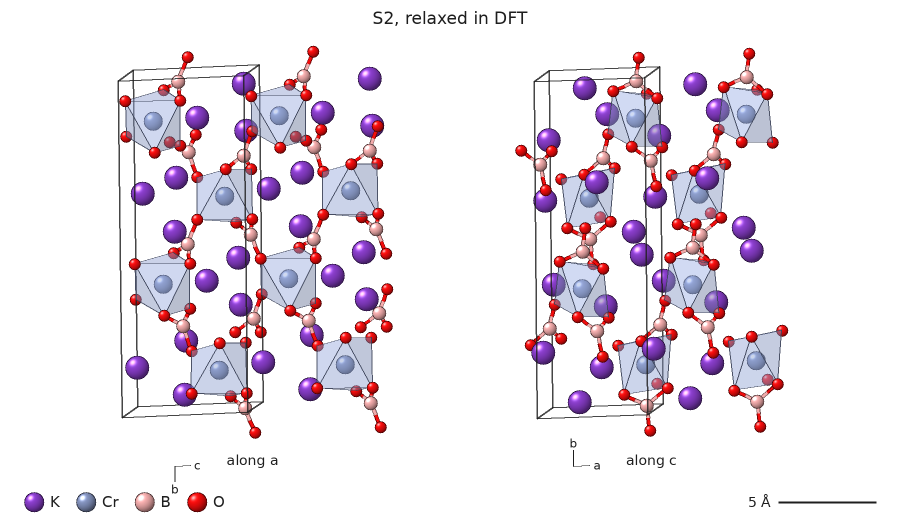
S2, relaxed in DFT, seen along a (left) and along c (right), with its conventional cell outlined. Polyhedra are drawn round Cr, and the bonds of K are left out.

Volume 13.38 Å³/atom. Energy +1.2 meV/atom above DFT's lowest, where the learned potential had +0.5 above its own lowest of these.
On the final k-mesh, 5×4×3, the largest force is 0.030 eV/Å.
The gap is 3.36 eV, and the smallest direct one 3.36 eV.
The valence top lies at k = (-0.400, 0.250, 0.333) in the calculated cell's axes in the up spin, and is, by the weights at the k-mesh's own edge, 75% Cr d and 24% O p. Its inverse masses along x, y and z are 0.03, 0.10 and 0.11 per electron mass.
The conduction bottom lies at L_2 in the up spin, and is, by the weights at the k-mesh's own edge, 75% Cr d and 18% O p. Its inverse masses along x, y and z are 0.09, 0.20 and 0.07 per electron mass.
The net moment's size is 6.00 μB for the 24 atoms, with Cr 2.70 in the atoms' spheres.
The relaxation and the bands in r²SCAN+rVV10 took 2371 s on 16 CPU cores (AMD EPYC).
The bands nearest the valence top, in eV from it, for the up spin:
Γ: -1.61 -1.42 -0.43 -0.39 -0.29 -0.28 -0.06 -0.01 3.37 3.41 3.44 3.66 3.86 5.56 5.57 5.94
Y: -1.49 -1.47 -0.42 -0.40 -0.32 -0.31 -0.02 -0.01 3.41 3.46 3.50 3.50 4.52 4.64 5.69 5.72
M: -1.53 -1.53 -0.36 -0.36 -0.30 -0.30 -0.04 -0.04 3.42 3.42 3.45 3.45 5.55 5.55 5.75 5.75
A: -1.54 -1.54 -0.37 -0.37 -0.28 -0.28 -0.01 -0.01 3.40 3.40 3.50 3.50 5.42 5.42 5.82 5.82
L_2: -1.61 -1.53 -0.39 -0.37 -0.32 -0.28 -0.04 -0.01 3.35 3.42 3.48 3.58 5.37 5.40 5.64 5.86
V_2: -1.57 -1.54 -0.40 -0.37 -0.31 -0.29 -0.03 -0.01 3.37 3.44 3.48 3.59 5.20 5.47 5.63 5.86
0.1 of the way from Γ to Y: -1.60 -1.42 -0.44 -0.39 -0.29 -0.28 -0.06 -0.01 3.38 3.41 3.44 3.66 3.87 5.54 5.58 5.93
0.2 of the way from Γ to Y: -1.58 -1.43 -0.44 -0.39 -0.30 -0.28 -0.06 -0.01 3.38 3.41 3.44 3.65 3.90 5.49 5.58 5.92
0.3 of the way from Γ to Y: -1.56 -1.45 -0.44 -0.38 -0.31 -0.28 -0.05 -0.01 3.38 3.41 3.45 3.64 3.94 5.41 5.58 5.90
0.4 of the way from Γ to Y: -1.53 -1.47 -0.43 -0.38 -0.32 -0.28 -0.05 0.00 3.39 3.42 3.45 3.63 3.99 5.31 5.59 5.88
0.5 of the way from Γ to Y: -1.52 -1.49 -0.43 -0.37 -0.33 -0.29 -0.05 0.00 3.40 3.42 3.46 3.61 4.06 5.20 5.60 5.86
0.6 of the way from Γ to Y: -1.52 -1.49 -0.43 -0.37 -0.34 -0.29 -0.04 0.00 3.40 3.43 3.46 3.59 4.14 5.09 5.61 5.83
0.7 of the way from Γ to Y: -1.52 -1.47 -0.43 -0.38 -0.34 -0.29 -0.04 0.00 3.41 3.44 3.46 3.57 4.24 4.96 5.63 5.80
0.8 of the way from Γ to Y: -1.51 -1.47 -0.42 -0.39 -0.33 -0.30 -0.03 -0.01 3.41 3.45 3.47 3.54 4.34 4.84 5.65 5.77
0.9 of the way from Γ to Y: -1.50 -1.47 -0.42 -0.40 -0.32 -0.30 -0.02 -0.01 3.41 3.46 3.48 3.52 4.45 4.72 5.67 5.74
0.1 of the way from Y to M: -1.49 -1.47 -0.42 -0.40 -0.32 -0.31 -0.02 -0.02 3.41 3.46 3.50 3.50 4.54 4.66 5.69 5.72
0.2 of the way from Y to M: -1.50 -1.47 -0.41 -0.39 -0.32 -0.31 -0.02 -0.02 3.41 3.46 3.49 3.50 4.60 4.72 5.70 5.73
0.3 of the way from Y to M: -1.51 -1.48 -0.40 -0.39 -0.32 -0.31 -0.02 -0.02 3.41 3.45 3.48 3.49 4.68 4.81 5.71 5.74
0.4 of the way from Y to M: -1.53 -1.48 -0.40 -0.38 -0.32 -0.30 -0.03 -0.02 3.41 3.45 3.48 3.48 4.80 4.92 5.72 5.74
0.5 of the way from Y to M: -1.54 -1.49 -0.39 -0.37 -0.31 -0.30 -0.03 -0.03 3.41 3.44 3.47 3.48 4.93 5.06 5.74 5.75
0.6 of the way from Y to M: -1.55 -1.49 -0.38 -0.36 -0.31 -0.30 -0.04 -0.03 3.41 3.44 3.46 3.47 5.08 5.21 5.75 5.75
0.7 of the way from Y to M: -1.55 -1.50 -0.37 -0.36 -0.31 -0.30 -0.04 -0.04 3.41 3.43 3.46 3.46 5.22 5.35 5.75 5.76
0.8 of the way from Y to M: -1.54 -1.51 -0.37 -0.36 -0.30 -0.30 -0.04 -0.04 3.41 3.43 3.45 3.46 5.36 5.48 5.74 5.78
0.9 of the way from Y to M: -1.54 -1.52 -0.36 -0.36 -0.30 -0.30 -0.04 -0.04 3.42 3.43 3.45 3.46 5.48 5.56 5.73 5.77
0.1 of the way from M to A: -1.53 -1.53 -0.36 -0.36 -0.30 -0.30 -0.04 -0.04 3.42 3.42 3.46 3.46 5.55 5.55 5.75 5.75
0.2 of the way from M to A: -1.53 -1.53 -0.36 -0.36 -0.30 -0.30 -0.04 -0.04 3.42 3.42 3.46 3.46 5.54 5.54 5.75 5.75
0.3 of the way from M to A: -1.53 -1.53 -0.36 -0.36 -0.30 -0.30 -0.04 -0.04 3.42 3.42 3.46 3.46 5.53 5.53 5.75 5.75
0.4 of the way from M to A: -1.53 -1.53 -0.36 -0.36 -0.29 -0.29 -0.03 -0.03 3.41 3.41 3.47 3.47 5.51 5.51 5.75 5.75
0.5 of the way from M to A: -1.54 -1.54 -0.36 -0.36 -0.29 -0.29 -0.03 -0.03 3.41 3.41 3.48 3.48 5.49 5.49 5.76 5.76
0.6 of the way from M to A: -1.54 -1.54 -0.36 -0.36 -0.28 -0.28 -0.02 -0.02 3.40 3.40 3.48 3.48 5.47 5.47 5.78 5.78
0.7 of the way from M to A: -1.54 -1.54 -0.36 -0.36 -0.28 -0.28 -0.02 -0.02 3.40 3.40 3.49 3.49 5.45 5.45 5.79 5.79
0.8 of the way from M to A: -1.54 -1.54 -0.37 -0.37 -0.28 -0.28 -0.01 -0.01 3.40 3.40 3.49 3.49 5.43 5.43 5.81 5.81
0.9 of the way from M to A: -1.54 -1.54 -0.37 -0.37 -0.28 -0.28 -0.01 -0.01 3.40 3.40 3.50 3.50 5.42 5.42 5.82 5.82
0.1 of the way from A to Γ: -1.55 -1.52 -0.37 -0.37 -0.28 -0.28 -0.01 -0.01 3.39 3.40 3.48 3.52 5.21 5.60 5.80 5.84
0.2 of the way from A to Γ: -1.56 -1.51 -0.37 -0.37 -0.28 -0.28 -0.02 0.00 3.39 3.40 3.46 3.54 4.99 5.74 5.78 5.84
0.3 of the way from A to Γ: -1.57 -1.49 -0.37 -0.37 -0.28 -0.28 -0.03 0.00 3.39 3.40 3.45 3.56 4.77 5.72 5.83 5.86
0.4 of the way from A to Γ: -1.58 -1.47 -0.38 -0.38 -0.28 -0.28 -0.03 0.00 3.39 3.40 3.44 3.58 4.56 5.69 5.80 5.92
0.5 of the way from A to Γ: -1.59 -1.46 -0.39 -0.38 -0.28 -0.28 -0.04 0.00 3.39 3.39 3.44 3.60 4.36 5.66 5.76 5.94
0.6 of the way from A to Γ: -1.59 -1.44 -0.40 -0.38 -0.28 -0.28 -0.05 -0.01 3.39 3.40 3.44 3.62 4.19 5.63 5.71 5.94
0.7 of the way from A to Γ: -1.60 -1.43 -0.41 -0.39 -0.29 -0.28 -0.05 -0.01 3.38 3.40 3.44 3.64 4.05 5.61 5.65 5.94
0.8 of the way from A to Γ: -1.60 -1.43 -0.42 -0.39 -0.29 -0.28 -0.06 -0.01 3.38 3.40 3.44 3.65 3.95 5.59 5.60 5.94
0.9 of the way from A to Γ: -1.61 -1.42 -0.43 -0.39 -0.29 -0.28 -0.06 -0.01 3.37 3.40 3.44 3.66 3.89 5.57 5.58 5.94
0.1 of the way from L_2 to Γ: -1.61 -1.52 -0.39 -0.37 -0.32 -0.28 -0.04 -0.01 3.36 3.42 3.48 3.58 5.32 5.38 5.61 5.88
0.2 of the way from L_2 to Γ: -1.61 -1.51 -0.39 -0.38 -0.32 -0.28 -0.04 -0.01 3.36 3.40 3.50 3.59 5.16 5.39 5.59 5.88
0.3 of the way from L_2 to Γ: -1.62 -1.49 -0.40 -0.38 -0.32 -0.28 -0.04 -0.01 3.37 3.39 3.50 3.59 4.94 5.40 5.57 5.88
0.4 of the way from L_2 to Γ: -1.61 -1.48 -0.40 -0.38 -0.31 -0.28 -0.04 -0.02 3.37 3.38 3.50 3.60 4.70 5.42 5.55 5.88
0.5 of the way from L_2 to Γ: -1.61 -1.46 -0.41 -0.38 -0.30 -0.28 -0.04 -0.02 3.37 3.38 3.49 3.62 4.48 5.44 5.54 5.89
0.6 of the way from L_2 to Γ: -1.61 -1.45 -0.42 -0.38 -0.30 -0.28 -0.05 -0.02 3.37 3.39 3.48 3.63 4.27 5.47 5.54 5.90
0.7 of the way from L_2 to Γ: -1.61 -1.43 -0.43 -0.39 -0.29 -0.28 -0.05 -0.01 3.37 3.40 3.46 3.64 4.10 5.50 5.55 5.91
0.8 of the way from L_2 to Γ: -1.61 -1.43 -0.43 -0.39 -0.29 -0.28 -0.06 -0.01 3.37 3.40 3.45 3.65 3.97 5.53 5.56 5.93
0.9 of the way from L_2 to Γ: -1.61 -1.42 -0.43 -0.39 -0.29 -0.28 -0.06 -0.01 3.37 3.41 3.44 3.66 3.89 5.55 5.57 5.94
0.1 of the way from Γ to V_2: -1.61 -1.42 -0.43 -0.39 -0.29 -0.28 -0.06 -0.01 3.38 3.41 3.44 3.66 3.89 5.55 5.57 5.93
0.2 of the way from Γ to V_2: -1.60 -1.43 -0.43 -0.39 -0.29 -0.28 -0.06 -0.01 3.38 3.40 3.45 3.65 3.97 5.53 5.55 5.92
0.3 of the way from Γ to V_2: -1.60 -1.44 -0.43 -0.39 -0.29 -0.28 -0.05 -0.01 3.38 3.40 3.46 3.64 4.09 5.51 5.53 5.89
0.4 of the way from Γ to V_2: -1.59 -1.45 -0.42 -0.38 -0.30 -0.28 -0.05 -0.02 3.39 3.40 3.46 3.63 4.25 5.48 5.52 5.87
0.5 of the way from Γ to V_2: -1.59 -1.46 -0.42 -0.38 -0.30 -0.28 -0.04 -0.02 3.39 3.40 3.47 3.62 4.45 5.46 5.52 5.84
0.6 of the way from Γ to V_2: -1.58 -1.48 -0.41 -0.38 -0.31 -0.28 -0.04 -0.02 3.38 3.41 3.48 3.61 4.66 5.44 5.54 5.83
0.7 of the way from Γ to V_2: -1.58 -1.50 -0.41 -0.37 -0.31 -0.29 -0.04 -0.02 3.37 3.42 3.48 3.60 4.87 5.44 5.56 5.82
0.8 of the way from Γ to V_2: -1.58 -1.52 -0.40 -0.37 -0.31 -0.29 -0.03 -0.02 3.37 3.43 3.48 3.59 5.05 5.44 5.59 5.83
0.9 of the way from Γ to V_2: -1.57 -1.53 -0.40 -0.37 -0.31 -0.29 -0.03 -0.02 3.37 3.44 3.48 3.59 5.16 5.46 5.62 5.85
The bands nearest the valence top, in eV from it, for the down spin:
Γ: -2.26 -2.22 -1.93 -1.84 -1.81 -1.77 -1.51 -1.31 3.77 3.86 3.98 4.01 4.02 4.12 4.31 4.64
Y: -2.22 -2.17 -2.03 -2.01 -1.68 -1.67 -1.40 -1.37 3.85 3.90 4.00 4.02 4.13 4.14 4.60 4.67
M: -2.14 -2.13 -1.97 -1.97 -1.72 -1.72 -1.44 -1.44 3.93 3.93 4.02 4.02 4.14 4.14 4.66 4.66
A: -2.28 -2.28 -1.96 -1.96 -1.85 -1.85 -1.43 -1.43 3.97 3.97 3.99 3.99 4.20 4.20 4.67 4.67
L_2: -2.19 -2.18 -2.10 -1.93 -1.86 -1.70 -1.50 -1.40 3.86 3.92 3.98 4.05 4.15 4.18 4.65 4.67
V_2: -2.24 -2.20 -2.08 -1.94 -1.89 -1.63 -1.47 -1.41 3.84 3.93 3.98 4.06 4.15 4.17 4.67 4.70
0.1 of the way from Γ to Y: -2.25 -2.21 -1.93 -1.86 -1.80 -1.76 -1.50 -1.31 3.78 3.86 3.98 4.00 4.03 4.12 4.31 4.64
0.2 of the way from Γ to Y: -2.25 -2.20 -1.93 -1.89 -1.81 -1.73 -1.49 -1.32 3.79 3.86 3.97 4.00 4.04 4.12 4.32 4.65
0.3 of the way from Γ to Y: -2.25 -2.18 -1.94 -1.92 -1.82 -1.69 -1.47 -1.33 3.82 3.86 3.96 4.01 4.05 4.12 4.33 4.66
0.4 of the way from Γ to Y: -2.24 -2.17 -1.96 -1.93 -1.83 -1.66 -1.44 -1.35 3.85 3.86 3.95 4.02 4.06 4.12 4.34 4.67
0.5 of the way from Γ to Y: -2.24 -2.16 -1.98 -1.94 -1.83 -1.63 -1.42 -1.37 3.85 3.89 3.94 4.04 4.07 4.12 4.37 4.68
0.6 of the way from Γ to Y: -2.24 -2.15 -2.00 -1.96 -1.81 -1.61 -1.41 -1.38 3.85 3.92 3.93 4.05 4.07 4.12 4.40 4.70
0.7 of the way from Γ to Y: -2.23 -2.16 -2.02 -1.98 -1.78 -1.60 -1.41 -1.38 3.85 3.91 3.95 4.05 4.09 4.13 4.44 4.72
0.8 of the way from Γ to Y: -2.23 -2.16 -2.03 -1.99 -1.75 -1.61 -1.40 -1.37 3.85 3.90 3.97 4.04 4.11 4.13 4.50 4.71
0.9 of the way from Γ to Y: -2.22 -2.17 -2.03 -2.00 -1.71 -1.64 -1.40 -1.37 3.85 3.90 3.99 4.03 4.13 4.14 4.56 4.69
0.1 of the way from Y to M: -2.21 -2.17 -2.03 -2.01 -1.68 -1.67 -1.40 -1.37 3.85 3.90 4.00 4.02 4.14 4.14 4.59 4.66
0.2 of the way from Y to M: -2.20 -2.15 -2.03 -2.00 -1.68 -1.68 -1.41 -1.37 3.85 3.90 4.00 4.02 4.14 4.15 4.58 4.64
0.3 of the way from Y to M: -2.19 -2.15 -2.03 -1.99 -1.68 -1.68 -1.42 -1.38 3.86 3.91 4.00 4.02 4.16 4.16 4.58 4.63
0.4 of the way from Y to M: -2.19 -2.14 -2.02 -1.98 -1.69 -1.69 -1.43 -1.39 3.87 3.91 4.01 4.02 4.16 4.17 4.58 4.62
0.5 of the way from Y to M: -2.19 -2.13 -2.01 -1.97 -1.69 -1.69 -1.44 -1.39 3.88 3.92 4.01 4.02 4.16 4.18 4.59 4.63
0.6 of the way from Y to M: -2.19 -2.12 -2.00 -1.97 -1.70 -1.70 -1.45 -1.40 3.89 3.93 4.01 4.02 4.16 4.17 4.61 4.63
0.7 of the way from Y to M: -2.18 -2.11 -1.99 -1.97 -1.71 -1.71 -1.45 -1.41 3.90 3.93 4.02 4.02 4.15 4.17 4.62 4.65
0.8 of the way from Y to M: -2.17 -2.11 -1.98 -1.97 -1.71 -1.71 -1.45 -1.42 3.91 3.94 4.02 4.02 4.15 4.16 4.64 4.65
0.9 of the way from Y to M: -2.15 -2.12 -1.97 -1.97 -1.72 -1.72 -1.45 -1.43 3.92 3.94 4.02 4.02 4.14 4.15 4.65 4.66
0.1 of the way from M to A: -2.14 -2.14 -1.97 -1.97 -1.72 -1.72 -1.44 -1.44 3.93 3.93 4.02 4.02 4.15 4.15 4.66 4.66
0.2 of the way from M to A: -2.14 -2.14 -1.97 -1.97 -1.73 -1.73 -1.44 -1.44 3.94 3.94 4.02 4.02 4.15 4.15 4.66 4.66
0.3 of the way from M to A: -2.15 -2.15 -1.97 -1.97 -1.75 -1.75 -1.44 -1.44 3.94 3.94 4.02 4.02 4.16 4.16 4.66 4.66
0.4 of the way from M to A: -2.16 -2.16 -1.97 -1.97 -1.77 -1.77 -1.43 -1.43 3.94 3.94 4.01 4.01 4.16 4.16 4.66 4.66
0.5 of the way from M to A: -2.18 -2.18 -1.97 -1.97 -1.79 -1.79 -1.43 -1.43 3.95 3.95 4.01 4.01 4.17 4.17 4.66 4.66
0.6 of the way from M to A: -2.20 -2.20 -1.97 -1.97 -1.81 -1.81 -1.43 -1.43 3.96 3.96 4.01 4.01 4.18 4.18 4.66 4.66
0.7 of the way from M to A: -2.23 -2.23 -1.97 -1.97 -1.83 -1.83 -1.43 -1.43 3.96 3.96 4.00 4.00 4.19 4.19 4.66 4.66
0.8 of the way from M to A: -2.25 -2.25 -1.96 -1.96 -1.84 -1.84 -1.43 -1.43 3.97 3.97 4.00 4.00 4.20 4.20 4.66 4.66
0.9 of the way from M to A: -2.28 -2.28 -1.96 -1.96 -1.85 -1.85 -1.43 -1.43 3.97 3.97 3.99 3.99 4.20 4.20 4.67 4.67
0.1 of the way from A to Γ: -2.28 -2.28 -1.97 -1.95 -1.87 -1.84 -1.44 -1.41 3.96 3.97 4.00 4.00 4.19 4.21 4.65 4.67
0.2 of the way from A to Γ: -2.27 -2.25 -1.99 -1.95 -1.88 -1.83 -1.46 -1.39 3.95 3.96 4.01 4.01 4.18 4.21 4.62 4.67
0.3 of the way from A to Γ: -2.25 -2.22 -2.00 -1.94 -1.88 -1.82 -1.47 -1.37 3.93 3.94 4.01 4.03 4.17 4.21 4.57 4.66
0.4 of the way from A to Γ: -2.24 -2.20 -2.01 -1.93 -1.88 -1.81 -1.47 -1.35 3.91 3.93 4.01 4.04 4.15 4.20 4.50 4.65
0.5 of the way from A to Γ: -2.24 -2.19 -2.01 -1.90 -1.87 -1.81 -1.48 -1.34 3.90 3.92 4.01 4.04 4.14 4.17 4.42 4.65
0.6 of the way from A to Γ: -2.25 -2.19 -1.99 -1.87 -1.86 -1.80 -1.49 -1.33 3.88 3.90 4.01 4.04 4.11 4.13 4.36 4.65
0.7 of the way from A to Γ: -2.25 -2.21 -1.97 -1.86 -1.82 -1.80 -1.50 -1.32 3.86 3.87 4.01 4.04 4.05 4.12 4.33 4.64
0.8 of the way from A to Γ: -2.25 -2.21 -1.95 -1.85 -1.81 -1.80 -1.50 -1.31 3.82 3.87 4.00 4.02 4.03 4.12 4.32 4.64
0.9 of the way from A to Γ: -2.25 -2.22 -1.94 -1.84 -1.81 -1.78 -1.51 -1.31 3.79 3.86 3.98 4.01 4.02 4.12 4.31 4.64
0.1 of the way from L_2 to Γ: -2.19 -2.18 -2.10 -1.94 -1.85 -1.70 -1.51 -1.39 3.86 3.91 3.99 4.05 4.15 4.18 4.64 4.66
0.2 of the way from L_2 to Γ: -2.20 -2.18 -2.10 -1.94 -1.84 -1.70 -1.51 -1.38 3.86 3.91 3.99 4.05 4.14 4.18 4.64 4.66
0.3 of the way from L_2 to Γ: -2.22 -2.18 -2.10 -1.95 -1.84 -1.70 -1.51 -1.37 3.86 3.90 4.00 4.05 4.14 4.18 4.62 4.65
0.4 of the way from L_2 to Γ: -2.23 -2.18 -2.09 -1.95 -1.83 -1.71 -1.51 -1.35 3.85 3.90 4.00 4.05 4.13 4.17 4.60 4.65
0.5 of the way from L_2 to Γ: -2.24 -2.18 -2.08 -1.93 -1.82 -1.71 -1.51 -1.34 3.85 3.89 4.00 4.05 4.12 4.15 4.53 4.65
0.6 of the way from L_2 to Γ: -2.25 -2.19 -2.05 -1.92 -1.81 -1.73 -1.51 -1.33 3.85 3.88 4.00 4.05 4.12 4.12 4.43 4.65
0.7 of the way from L_2 to Γ: -2.25 -2.20 -2.01 -1.89 -1.81 -1.74 -1.51 -1.32 3.85 3.87 3.99 4.04 4.07 4.12 4.36 4.64
0.8 of the way from L_2 to Γ: -2.25 -2.21 -1.97 -1.87 -1.80 -1.75 -1.51 -1.31 3.83 3.86 3.99 4.02 4.04 4.12 4.33 4.64
0.9 of the way from L_2 to Γ: -2.25 -2.22 -1.94 -1.85 -1.80 -1.77 -1.51 -1.31 3.79 3.86 3.98 4.01 4.02 4.12 4.31 4.64
0.1 of the way from Γ to V_2: -2.25 -2.22 -1.94 -1.85 -1.80 -1.76 -1.51 -1.31 3.79 3.86 3.98 4.01 4.02 4.12 4.31 4.64
0.2 of the way from Γ to V_2: -2.25 -2.22 -1.96 -1.87 -1.81 -1.74 -1.50 -1.31 3.82 3.86 3.99 4.02 4.03 4.12 4.33 4.65
0.3 of the way from Γ to V_2: -2.24 -2.23 -2.00 -1.90 -1.81 -1.72 -1.50 -1.32 3.85 3.86 4.00 4.04 4.06 4.12 4.37 4.66
0.4 of the way from Γ to V_2: -2.24 -2.22 -2.03 -1.92 -1.82 -1.70 -1.49 -1.33 3.85 3.88 4.00 4.05 4.11 4.12 4.44 4.67
0.5 of the way from Γ to V_2: -2.24 -2.21 -2.05 -1.94 -1.84 -1.68 -1.49 -1.34 3.85 3.90 4.00 4.06 4.12 4.14 4.55 4.68
0.6 of the way from Γ to V_2: -2.24 -2.21 -2.07 -1.95 -1.85 -1.66 -1.49 -1.36 3.84 3.90 3.99 4.06 4.13 4.16 4.63 4.68
0.7 of the way from Γ to V_2: -2.24 -2.20 -2.08 -1.95 -1.86 -1.65 -1.48 -1.37 3.84 3.91 3.99 4.06 4.14 4.17 4.65 4.68
0.8 of the way from Γ to V_2: -2.24 -2.20 -2.08 -1.95 -1.88 -1.64 -1.48 -1.39 3.84 3.92 3.98 4.06 4.14 4.17 4.66 4.69
0.9 of the way from Γ to V_2: -2.24 -2.20 -2.08 -1.94 -1.89 -1.64 -1.47 -1.40 3.84 3.93 3.98 4.06 4.15 4.17 4.66 4.69
The density of states per eV and atom, smeared by 0.1 eV, against the energy in eV from the valence top. An orbital's share counts only what lies in the atoms' spheres. Energies with no states are left out. Columns: total, B s, B p, O p, K s, K d, Cr d, up, down.
-7.4: 0.01 0.00 0.00 0.00 0.00 0.00 0.00 0.01 0.00
-7.2: 0.15 0.03 0.00 0.08 0.00 0.00 0.00 0.11 0.04
-7.0: 0.32 0.06 0.00 0.17 0.00 0.00 0.01 0.15 0.16
-6.8: 0.41 0.08 0.00 0.22 0.00 0.00 0.01 0.22 0.19
-6.6: 0.61 0.12 0.00 0.33 0.00 0.00 0.01 0.29 0.33
-6.4: 0.16 0.03 0.00 0.09 0.00 0.00 0.00 0.05 0.12
-6.2: 0.08 0.00 0.01 0.04 0.00 0.00 0.00 0.07 0.01
-6.0: 0.58 0.00 0.08 0.32 0.01 0.00 0.02 0.42 0.16
-5.8: 0.93 0.01 0.13 0.52 0.01 0.01 0.03 0.44 0.49
-5.6: 1.05 0.00 0.15 0.59 0.01 0.01 0.04 0.52 0.54
-5.4: 0.86 0.00 0.12 0.48 0.00 0.00 0.02 0.37 0.49
-5.2: 0.45 0.00 0.06 0.24 0.00 0.00 0.01 0.20 0.25
-5.0: 0.24 0.00 0.03 0.12 0.00 0.00 0.01 0.13 0.12
-4.8: 0.18 0.00 0.02 0.09 0.00 0.00 0.00 0.07 0.11
-4.6: 0.15 0.00 0.02 0.08 0.00 0.00 0.00 0.09 0.06
-4.4: 0.22 0.00 0.02 0.12 0.00 0.00 0.01 0.10 0.12
-4.2: 0.21 0.00 0.02 0.12 0.00 0.00 0.01 0.11 0.11
-4.0: 0.24 0.00 0.01 0.14 0.00 0.00 0.01 0.14 0.09
-3.8: 0.31 0.00 0.01 0.19 0.00 0.00 0.01 0.15 0.16
-3.6: 0.35 0.00 0.01 0.22 0.00 0.00 0.02 0.19 0.16
-3.4: 0.27 0.00 0.01 0.16 0.00 0.00 0.03 0.19 0.07
-3.2: 0.53 0.00 0.01 0.32 0.01 0.00 0.06 0.37 0.17
-3.0: 0.78 0.00 0.02 0.50 0.01 0.01 0.06 0.40 0.39
-2.8: 0.84 0.00 0.02 0.54 0.01 0.01 0.05 0.36 0.47
-2.6: 0.80 0.00 0.01 0.53 0.01 0.01 0.04 0.33 0.47
-2.4: 0.92 0.00 0.01 0.64 0.01 0.01 0.02 0.45 0.47
-2.2: 1.02 0.00 0.01 0.72 0.01 0.01 0.01 0.49 0.53
-2.0: 0.78 0.00 0.00 0.55 0.00 0.01 0.01 0.40 0.38
-1.8: 0.56 0.00 0.00 0.40 0.00 0.01 0.01 0.26 0.31
-1.6: 0.53 0.00 0.00 0.38 0.00 0.00 0.02 0.30 0.23
-1.4: 0.42 0.00 0.00 0.31 0.00 0.00 0.01 0.14 0.29
-1.2: 0.04 0.00 0.00 0.03 0.00 0.00 0.00 0.00 0.04
-0.6: 0.04 0.00 0.00 0.00 0.00 0.00 0.03 0.04 0.00
-0.4: 0.52 0.00 0.01 0.07 0.00 0.00 0.38 0.52 0.00
-0.2: 0.34 0.00 0.00 0.05 0.00 0.00 0.24 0.34 0.00
0.0: 0.32 0.00 0.00 0.06 0.00 0.00 0.22 0.32 0.00
0.2: 0.03 0.00 0.00 0.01 0.00 0.00 0.02 0.03 0.00
3.2: 0.05 0.00 0.00 0.01 0.00 0.00 0.04 0.05 0.00
3.4: 0.50 0.00 0.01 0.08 0.00 0.01 0.34 0.50 0.00
3.6: 0.28 0.00 0.00 0.05 0.00 0.00 0.19 0.27 0.01
3.8: 0.26 0.00 0.00 0.01 0.00 0.00 0.19 0.02 0.25
4.0: 0.61 0.00 0.01 0.03 0.01 0.01 0.46 0.00 0.61
4.2: 0.38 0.00 0.00 0.02 0.01 0.00 0.28 0.01 0.37
4.4: 0.09 0.00 0.00 0.01 0.02 0.00 0.04 0.02 0.07
4.6: 0.35 0.00 0.01 0.04 0.02 0.01 0.21 0.02 0.34
4.8: 0.47 0.00 0.01 0.05 0.02 0.01 0.30 0.02 0.45
5.0: 0.13 0.00 0.00 0.01 0.02 0.00 0.04 0.05 0.08
5.2: 0.13 0.00 0.00 0.01 0.03 0.01 0.01 0.07 0.06
5.4: 0.26 0.00 0.01 0.03 0.03 0.03 0.01 0.16 0.10
5.6: 0.39 0.00 0.03 0.06 0.03 0.05 0.02 0.22 0.17
5.8: 0.41 0.00 0.03 0.07 0.03 0.06 0.02 0.20 0.21
6.0: 0.39 0.00 0.02 0.06 0.04 0.06 0.02 0.17 0.22
6.2: 0.41 0.00 0.01 0.05 0.06 0.08 0.01 0.20 0.20
6.4: 0.33 0.00 0.01 0.03 0.06 0.07 0.01 0.13 0.20
6.6: 0.21 0.00 0.01 0.02 0.05 0.07 0.00 0.11 0.10
6.8: 0.24 0.00 0.01 0.02 0.04 0.09 0.00 0.13 0.12
7.0: 0.31 0.00 0.01 0.02 0.03 0.13 0.00 0.16 0.15
7.2: 0.35 0.00 0.01 0.02 0.03 0.16 0.00 0.18 0.18
7.4: 0.40 0.00 0.02 0.02 0.04 0.18 0.00 0.20 0.20
7.6: 0.44 0.00 0.02 0.03 0.06 0.18 0.00 0.23 0.21
7.8: 0.56 0.00 0.02 0.03 0.08 0.22 0.00 0.28 0.28
8.0: 0.54 0.00 0.03 0.03 0.06 0.22 0.00 0.27 0.27
8.2: 0.59 0.00 0.04 0.04 0.04 0.24 0.00 0.31 0.28
8.4: 0.68 0.00 0.06 0.05 0.04 0.27 0.01 0.35 0.33
8.6: 0.67 0.00 0.06 0.05 0.04 0.26 0.01 0.32 0.35
8.8: 0.50 0.00 0.04 0.03 0.03 0.21 0.00 0.24 0.26
9.0: 0.49 0.00 0.03 0.03 0.03 0.23 0.00 0.24 0.24
9.2: 0.63 0.00 0.03 0.03 0.03 0.31 0.00 0.34 0.29
9.4: 0.72 0.00 0.03 0.04 0.04 0.36 0.00 0.36 0.36
9.6: 0.71 0.00 0.02 0.04 0.04 0.36 0.00 0.36 0.35
9.8: 0.73 0.00 0.02 0.04 0.05 0.38 0.00 0.37 0.37
10.0: 0.58 0.00 0.02 0.03 0.04 0.31 0.00 0.27 0.31
10.2: 0.61 0.00 0.02 0.03 0.04 0.34 0.00 0.30 0.31
10.4: 0.47 0.00 0.01 0.02 0.02 0.27 0.00 0.22 0.24
10.6: 0.44 0.00 0.01 0.02 0.02 0.25 0.00 0.22 0.22
10.8: 0.46 0.00 0.01 0.02 0.02 0.28 0.00 0.24 0.22
11.0: 0.68 0.00 0.01 0.03 0.02 0.43 0.00 0.34 0.34
11.2: 0.66 0.00 0.01 0.03 0.02 0.42 0.00 0.32 0.34
11.4: 0.60 0.00 0.01 0.03 0.02 0.38 0.00 0.31 0.30
11.6: 0.64 0.00 0.01 0.03 0.03 0.40 0.00 0.32 0.32
11.8: 0.47 0.00 0.01 0.03 0.02 0.28 0.00 0.23 0.24
12.0: 0.28 0.00 0.01 0.02 0.02 0.15 0.00 0.13 0.15
12.2: 0.24 0.00 0.01 0.02 0.02 0.09 0.00 0.14 0.10
12.4: 0.26 0.00 0.01 0.02 0.03 0.09 0.00 0.13 0.13
12.6: 0.33 0.01 0.01 0.03 0.04 0.11 0.00 0.18 0.15

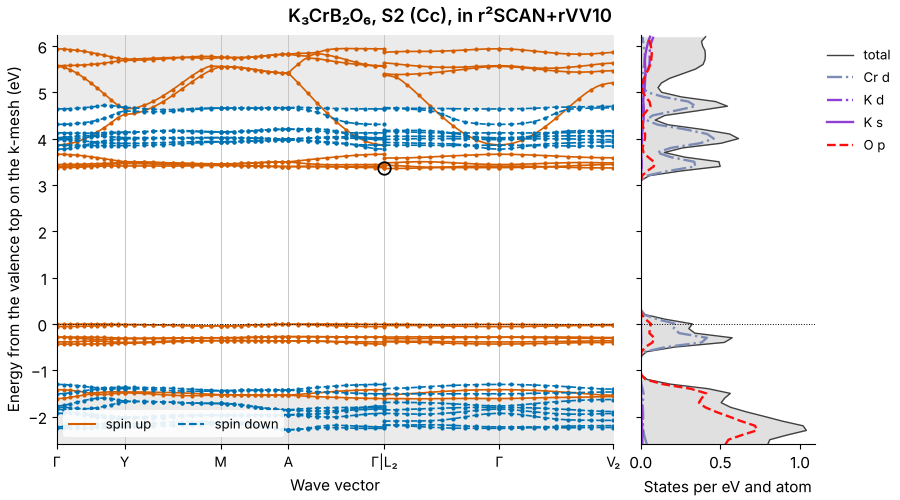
Bands and density of states of S2, in its cell of 24 atoms. The gap is 3.36 eV and indirect. The valence top lies at k = (-0.40, 0.25, 0.33) in the calculated cell's axes with most weight on Cr d, and the conduction bottom at L₂ with most on Cr d. Dots are calculated levels and lines join them in order of energy; only 16 bands round the valence top were kept for each spin, and any others lie in the grey areas. A ring marks the conduction bottom.

S4, an ordered state, has 24 atoms in the cell that was calculated.
Its relaxation, from the learned potential's structure, with the volume in Å³/atom, the pressure in GPa, the largest force in eV/Å and the energy in meV/atom above the last step's:
13.706 0.00 0.105 +0.19
13.433 +1.25 0.114 +0.90
13.660 -0.02 0.014 0.00
Relaxed:
C2; a 6.118, b 12.563, c 8.873, α 90.0, β 106.0, γ 90.0
K 2b 0.000 0.358 0.500
K 4c 0.402 0.187 0.647
K 4c 0.221 0.469 0.839
K 2a 0.500 0.237 0.000
Cr 2b 0.000 0.012 0.500
Cr 2a 0.000 0.279 0.000
B 4c 0.931 0.180 0.758
B 4c 0.678 0.422 0.744
O 4c 0.459 0.400 0.651
O 4c 0.793 0.490 0.667
O 4c 0.879 0.127 0.619
O 4c 0.762 0.386 0.893
O 4c 0.102 0.256 0.803
O 4c 0.808 0.169 0.866
K has 5 to 8 O at 2.56–3.25 Å (uncounted ones from 3.11); Cr has 6 O at 1.98–2.05 Å; B has 3 O at 1.36–1.39 Å.
By those neighbours, the K polyhedra share corners, edges and faces with one another and form a three-dimensional network; no two Cr share an anion; no two B share an anion. All the bonds between cations and anions together form a three-dimensional network.

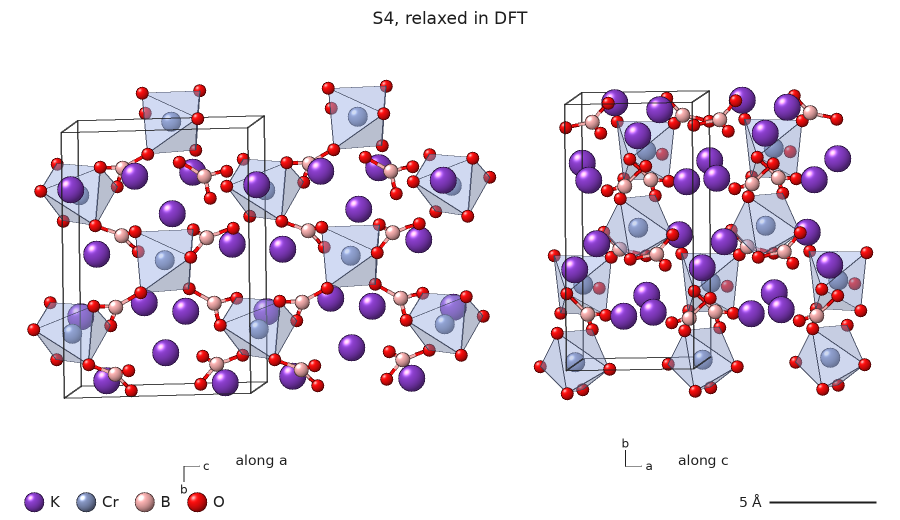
S4, relaxed in DFT, seen along a (left) and along c (right), with its conventional cell outlined. Polyhedra are drawn round Cr, and the bonds of K are left out.

Volume 13.66 Å³/atom. Energy +8.2 meV/atom above DFT's lowest, where the learned potential had +6.2 above its own lowest of these.
On the final k-mesh, 5×4×3, the largest force is 0.013 eV/Å.
The gap is 3.28 eV, and direct to within 0.005 eV.
The valence top lies at Γ in the up spin, and is, by the weights at the k-mesh's own edge, 76% Cr d and 22% O p. Its inverse masses along x, y and z are 0.05, 0.01 and -0.01 per electron mass.
The conduction bottom lies at Γ in the up spin, and is, by the weights at the k-mesh's own edge, 78% Cr d, 14% O p and 3% O s. Its inverse masses along x, y and z are 0.01, 0.09 and 0.27 per electron mass.
The net moment's size is 6.00 μB for the 24 atoms, with Cr 2.69 in the atoms' spheres.
The relaxation and the bands in r²SCAN+rVV10 took 2147 s on 16 CPU cores (Intel(R) Xeon(R) Processor).
The bands nearest the valence top, in eV from it, for the up spin:
Γ: -1.66 -1.35 -0.51 -0.39 -0.39 -0.23 -0.10 0.00 3.28 3.41 3.54 3.62 3.67 5.55 5.63 5.67
Y: -1.56 -1.48 -0.47 -0.36 -0.31 -0.23 -0.04 -0.02 3.36 3.40 3.53 3.56 4.75 5.30 5.77 5.85
M: -1.57 -1.52 -0.45 -0.40 -0.29 -0.26 -0.07 -0.07 3.34 3.42 3.44 3.62 4.93 5.42 5.61 5.63
A: -1.50 -1.48 -0.48 -0.45 -0.32 -0.27 -0.05 -0.02 3.38 3.42 3.52 3.57 4.23 4.46 5.60 5.75
L_2: -1.59 -1.48 -0.45 -0.42 -0.30 -0.25 -0.06 -0.02 3.32 3.42 3.47 3.63 4.90 5.30 5.51 5.70
V_2: -1.65 -1.47 -0.45 -0.40 -0.31 -0.25 -0.05 -0.03 3.29 3.43 3.49 3.64 4.91 5.17 5.59 5.79
0.5 of the way from Γ to Y: -1.63 -1.39 -0.48 -0.38 -0.34 -0.23 -0.08 0.00 3.31 3.40 3.55 3.61 4.04 5.61 5.66 5.79
0.5 of the way from Y to M: -1.57 -1.51 -0.46 -0.38 -0.30 -0.24 -0.06 -0.05 3.35 3.41 3.47 3.60 4.83 5.37 5.70 5.71
0.5 of the way from M to A: -1.53 -1.52 -0.46 -0.42 -0.29 -0.28 -0.06 -0.05 3.35 3.42 3.47 3.60 4.54 4.83 5.62 5.82
0.5 of the way from A to Γ: -1.54 -1.43 -0.50 -0.42 -0.35 -0.24 -0.08 0.00 3.32 3.42 3.56 3.61 3.80 5.05 5.58 5.79
0.5 of the way from L_2 to Γ: -1.64 -1.39 -0.47 -0.42 -0.34 -0.23 -0.08 -0.01 3.30 3.40 3.54 3.63 4.18 5.40 5.56 5.64
0.5 of the way from Γ to V_2: -1.66 -1.40 -0.48 -0.41 -0.34 -0.24 -0.08 -0.01 3.29 3.40 3.55 3.64 4.13 5.41 5.50 5.83
The bands nearest the valence top, in eV from it, for the down spin:
Γ: -2.22 -2.20 -1.97 -1.90 -1.77 -1.66 -1.57 -1.28 3.62 3.75 3.87 3.96 4.02 4.14 4.21 4.58
Y: -2.21 -2.20 -2.06 -2.03 -1.82 -1.78 -1.48 -1.39 3.75 3.93 4.01 4.04 4.11 4.17 4.58 4.61
M: -2.17 -2.06 -1.94 -1.87 -1.85 -1.66 -1.50 -1.44 3.77 3.90 3.96 4.04 4.08 4.14 4.63 4.69
A: -2.19 -2.17 -2.00 -1.91 -1.78 -1.64 -1.42 -1.38 3.72 3.88 3.88 4.07 4.11 4.17 4.29 4.58
L_2: -2.22 -2.19 -2.07 -1.96 -1.82 -1.71 -1.50 -1.39 3.83 3.87 4.00 4.04 4.10 4.15 4.58 4.67
V_2: -2.23 -2.14 -2.08 -1.99 -1.83 -1.63 -1.55 -1.37 3.83 3.90 3.95 4.06 4.12 4.16 4.56 4.67
0.5 of the way from Γ to Y: -2.23 -2.17 -2.04 -1.92 -1.82 -1.75 -1.53 -1.31 3.74 3.89 3.96 4.02 4.05 4.16 4.21 4.58
0.5 of the way from Y to M: -2.17 -2.08 -2.00 -1.96 -1.84 -1.72 -1.49 -1.42 3.76 3.91 3.99 4.05 4.08 4.15 4.61 4.65
0.5 of the way from M to A: -2.15 -2.14 -1.98 -1.89 -1.78 -1.65 -1.46 -1.42 3.75 3.89 3.91 4.08 4.12 4.14 4.47 4.66
0.5 of the way from A to Γ: -2.20 -2.19 -1.99 -1.90 -1.82 -1.62 -1.46 -1.34 3.73 3.80 3.88 3.92 4.08 4.13 4.22 4.62
0.5 of the way from L_2 to Γ: -2.23 -2.17 -2.07 -1.92 -1.78 -1.72 -1.54 -1.31 3.80 3.85 3.98 4.02 4.07 4.16 4.28 4.61
0.5 of the way from Γ to V_2: -2.22 -2.16 -2.05 -1.92 -1.83 -1.63 -1.57 -1.32 3.79 3.84 3.97 4.04 4.06 4.16 4.26 4.59
The density of states per eV and atom, smeared by 0.1 eV, against the energy in eV from the valence top. An orbital's share counts only what lies in the atoms' spheres. Energies with no states are left out. Columns: total, B s, B p, O p, K s, K d, Cr d, up, down.
-7.4: 0.01 0.00 0.00 0.00 0.00 0.00 0.00 0.01 0.00
-7.2: 0.15 0.03 0.00 0.08 0.00 0.00 0.00 0.11 0.04
-7.0: 0.34 0.06 0.00 0.18 0.00 0.00 0.01 0.17 0.17
-6.8: 0.43 0.08 0.00 0.22 0.00 0.00 0.01 0.22 0.20
-6.6: 0.56 0.11 0.00 0.30 0.00 0.00 0.01 0.26 0.30
-6.4: 0.18 0.03 0.00 0.10 0.00 0.00 0.00 0.06 0.12
-6.2: 0.09 0.00 0.01 0.05 0.00 0.00 0.00 0.08 0.01
-6.0: 0.59 0.00 0.08 0.33 0.01 0.00 0.02 0.42 0.18
-5.8: 0.95 0.01 0.13 0.53 0.01 0.01 0.03 0.44 0.50
-5.6: 0.98 0.00 0.14 0.55 0.01 0.01 0.03 0.48 0.51
-5.4: 0.82 0.00 0.11 0.46 0.00 0.00 0.03 0.36 0.46
-5.2: 0.47 0.00 0.06 0.25 0.00 0.00 0.01 0.21 0.26
-5.0: 0.24 0.00 0.03 0.12 0.00 0.00 0.01 0.11 0.13
-4.8: 0.18 0.00 0.02 0.09 0.00 0.00 0.00 0.09 0.09
-4.6: 0.16 0.00 0.02 0.09 0.00 0.00 0.00 0.09 0.07
-4.4: 0.22 0.00 0.02 0.12 0.00 0.00 0.00 0.11 0.11
-4.2: 0.21 0.00 0.02 0.11 0.00 0.00 0.00 0.10 0.11
-4.0: 0.25 0.00 0.01 0.15 0.00 0.00 0.01 0.15 0.10
-3.8: 0.30 0.00 0.01 0.19 0.00 0.00 0.01 0.14 0.16
-3.6: 0.32 0.00 0.01 0.20 0.00 0.00 0.02 0.17 0.15
-3.4: 0.30 0.00 0.01 0.17 0.00 0.00 0.03 0.21 0.09
-3.2: 0.61 0.00 0.01 0.37 0.01 0.00 0.06 0.41 0.20
-3.0: 0.74 0.00 0.01 0.46 0.01 0.01 0.06 0.40 0.33
-2.8: 0.82 0.00 0.02 0.54 0.01 0.01 0.05 0.32 0.50
-2.6: 0.81 0.00 0.01 0.54 0.01 0.01 0.04 0.33 0.48
-2.4: 0.87 0.00 0.01 0.60 0.01 0.01 0.02 0.43 0.45
-2.2: 1.01 0.00 0.01 0.71 0.01 0.01 0.02 0.49 0.52
-2.0: 0.78 0.00 0.00 0.56 0.00 0.01 0.01 0.39 0.39
-1.8: 0.61 0.00 0.00 0.44 0.00 0.01 0.01 0.29 0.32
-1.6: 0.54 0.00 0.00 0.39 0.00 0.00 0.01 0.27 0.27
-1.4: 0.40 0.00 0.00 0.30 0.00 0.00 0.01 0.16 0.24
-1.2: 0.05 0.00 0.00 0.04 0.00 0.00 0.00 0.01 0.04
-0.6: 0.09 0.00 0.00 0.01 0.00 0.00 0.07 0.09 0.00
-0.4: 0.47 0.00 0.00 0.07 0.00 0.00 0.35 0.47 0.00
-0.2: 0.36 0.00 0.00 0.06 0.00 0.00 0.26 0.36 0.00
0.0: 0.30 0.00 0.00 0.06 0.00 0.00 0.20 0.30 0.00
0.2: 0.02 0.00 0.00 0.00 0.00 0.00 0.01 0.02 0.00
3.2: 0.10 0.00 0.00 0.01 0.00 0.00 0.07 0.10 0.00
3.4: 0.40 0.00 0.00 0.07 0.00 0.00 0.28 0.40 0.00
3.6: 0.33 0.00 0.00 0.05 0.01 0.00 0.22 0.30 0.04
3.8: 0.38 0.00 0.00 0.02 0.01 0.01 0.27 0.04 0.34
4.0: 0.57 0.00 0.01 0.02 0.02 0.01 0.40 0.02 0.55
4.2: 0.37 0.00 0.00 0.02 0.01 0.00 0.25 0.02 0.35
4.4: 0.11 0.00 0.00 0.01 0.02 0.00 0.04 0.03 0.08
4.6: 0.38 0.00 0.01 0.04 0.02 0.01 0.21 0.04 0.34
4.8: 0.46 0.00 0.01 0.05 0.03 0.01 0.25 0.07 0.39
5.0: 0.25 0.00 0.00 0.03 0.02 0.01 0.09 0.06 0.19
5.2: 0.13 0.00 0.00 0.01 0.02 0.01 0.01 0.07 0.06
5.4: 0.23 0.00 0.01 0.03 0.02 0.03 0.01 0.14 0.10
5.6: 0.37 0.00 0.02 0.05 0.03 0.06 0.02 0.22 0.15
5.8: 0.45 0.00 0.02 0.07 0.04 0.08 0.02 0.21 0.24
6.0: 0.38 0.00 0.01 0.05 0.04 0.07 0.02 0.16 0.22
6.2: 0.19 0.00 0.01 0.02 0.03 0.04 0.01 0.10 0.10
6.4: 0.28 0.00 0.02 0.03 0.04 0.06 0.01 0.12 0.15
6.6: 0.17 0.00 0.01 0.01 0.02 0.05 0.00 0.09 0.07
6.8: 0.27 0.00 0.02 0.02 0.04 0.09 0.00 0.14 0.14
7.0: 0.36 0.00 0.02 0.02 0.05 0.13 0.00 0.19 0.18
7.2: 0.48 0.00 0.02 0.03 0.06 0.19 0.00 0.25 0.23
7.4: 0.46 0.00 0.02 0.03 0.05 0.19 0.01 0.23 0.22
7.6: 0.58 0.00 0.03 0.04 0.06 0.24 0.01 0.29 0.29
7.8: 0.56 0.00 0.03 0.04 0.05 0.22 0.00 0.28 0.28
8.0: 0.52 0.00 0.05 0.04 0.04 0.19 0.00 0.27 0.25
8.2: 0.55 0.00 0.05 0.04 0.03 0.21 0.00 0.28 0.27
8.4: 0.55 0.00 0.05 0.04 0.03 0.22 0.00 0.29 0.27
8.6: 0.59 0.00 0.04 0.04 0.03 0.25 0.00 0.30 0.30

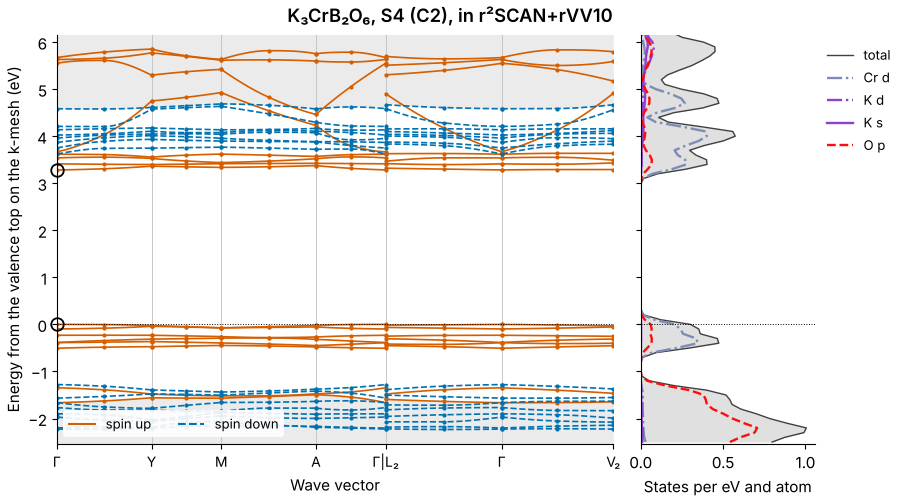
Bands and density of states of S4, in its cell of 24 atoms. The gap is 3.28 eV and direct. The valence top lies at Γ with most weight on Cr d, and the conduction bottom at Γ with most on Cr d. Dots are calculated levels and lines join them in order of energy; only 16 bands round the valence top were kept for each spin, and any others lie in the grey areas. Rings mark the band edges.

S41, an ordered state, has 24 atoms in the cell that was calculated.
Its relaxation, from the learned potential's structure, with the volume in Å³/atom, the pressure in GPa, the largest force in eV/Å and the energy in meV/atom above the last step's:
13.342 +0.01 0.096 +0.26
13.076 +1.06 0.107 +0.62
13.263 +0.04 0.005 0.00
Relaxed:
P21/c; a 4.676, b 11.512, c 6.343, α 90.0, β 111.2, γ 90.0
K 4e 0.926 0.809 0.352
K 2d 0.500 0.000 0.500
Cr 2a 0.000 0.000 0.000
B 4e 0.619 0.396 0.577
O 4e 0.685 0.374 0.382
O 4e 0.867 0.055 0.250
O 4e 0.338 0.380 0.589
K has 7 or 8 O at 2.59–2.90 Å; Cr has 6 O at 2.01–2.02 Å; B has 3 O at 1.36–1.40 Å.
By those neighbours, the K polyhedra share corners, edges and faces with one another and form a three-dimensional network; no two Cr share an anion; no two B share an anion. All the bonds between cations and anions together form a three-dimensional network.

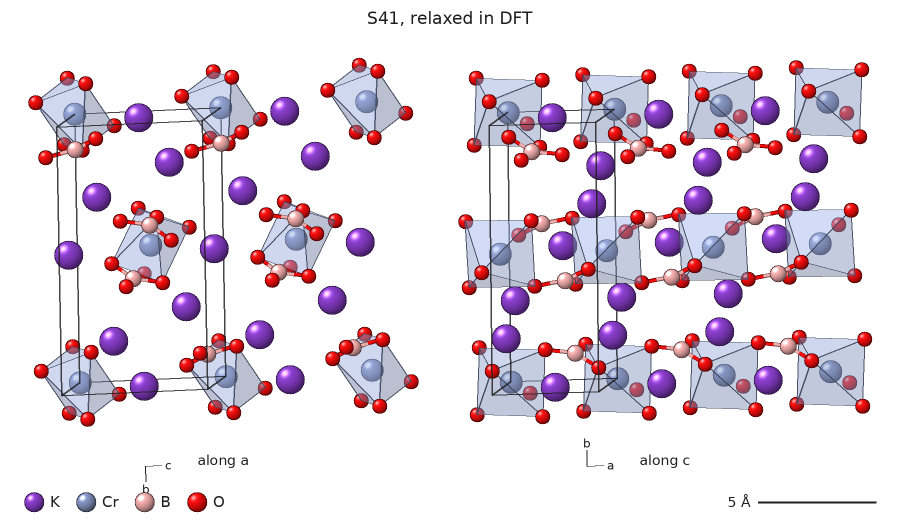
S41, relaxed in DFT, seen along a (left) and along c (right), with its conventional cell outlined. Polyhedra are drawn round Cr, and the bonds of K are left out.

Volume 13.26 Å³/atom. Energy +20.8 meV/atom above DFT's lowest, where the learned potential had +24.1 above its own lowest of these.
On the final k-mesh, 5×4×2, the largest force is 0.007 eV/Å.
The gap is 2.85 eV, and the smallest direct one 3.01 eV.
The valence top lies at Γ in the up spin, and is, by the weights at the k-mesh's own edge, 70% Cr d and 29% O p. Its inverse masses along x, y and z are 0.22, 0.13 and 0.08 per electron mass.
The conduction bottom lies at Y_2 in the up spin, and is, by the weights at the k-mesh's own edge, 80% Cr d, 10% O p, 4% B p and 4% O s. Its inverse masses along x, y and z are 0.83, 0.33 and 0.05 per electron mass.
The net moment's size is 6.00 μB for the 24 atoms, with Cr 2.67 in the atoms' spheres.
The relaxation and the bands in r²SCAN+rVV10 took 1349 s on 16 CPU cores (Intel(R) Xeon(R) Processor).
The bands nearest the valence top, in eV from it, for the up spin:
Γ: -1.75 -1.74 -0.89 -0.86 -0.64 -0.61 -0.06 0.00 3.37 3.40 3.47 3.57 3.95 5.29 5.39 6.05
Z: -1.75 -1.75 -0.87 -0.87 -0.63 -0.63 -0.03 -0.03 3.44 3.44 3.47 3.47 4.44 4.44 5.66 5.66
D: -1.66 -1.66 -0.80 -0.80 -0.61 -0.61 -0.05 -0.05 3.38 3.38 3.53 3.53 5.24 5.24 5.65 5.65
B: -1.66 -1.66 -0.80 -0.80 -0.61 -0.61 -0.05 -0.05 3.43 3.43 3.47 3.47 5.13 5.13 5.85 5.85
A: -1.17 -1.17 -0.84 -0.84 -0.38 -0.38 -0.18 -0.18 2.90 2.90 3.43 3.43 5.53 5.53 6.15 6.16
E: -1.17 -1.17 -0.84 -0.84 -0.38 -0.38 -0.18 -0.18 2.89 2.89 3.45 3.45 5.70 5.70 6.02 6.02
C_2: -1.18 -1.18 -0.84 -0.84 -0.34 -0.34 -0.18 -0.18 2.92 2.92 3.44 3.44 5.68 5.68 5.99 6.00
Y_2: -1.18 -1.17 -0.86 -0.83 -0.34 -0.34 -0.21 -0.16 2.85 3.00 3.43 3.48 5.47 5.50 5.76 6.30
0.5 of the way from Γ to Z: -1.75 -1.74 -0.88 -0.86 -0.64 -0.62 -0.05 -0.01 3.39 3.42 3.46 3.54 4.07 4.94 5.49 5.88
0.5 of the way from Z to D: -1.73 -1.73 -0.84 -0.84 -0.62 -0.62 -0.04 -0.04 3.40 3.40 3.50 3.50 4.79 4.79 5.67 5.67
0.5 of the way from D to B: -1.66 -1.66 -0.80 -0.80 -0.61 -0.61 -0.05 -0.05 3.40 3.40 3.51 3.51 5.18 5.18 5.75 5.75
0.5 of the way from B to Γ: -1.75 -1.71 -0.84 -0.83 -0.63 -0.61 -0.06 -0.02 3.39 3.41 3.47 3.54 4.37 5.38 5.50 5.99
0.5 of the way from Γ to A: -1.59 -1.58 -0.84 -0.82 -0.38 -0.33 -0.16 -0.12 3.17 3.24 3.46 3.47 4.64 5.52 5.70 6.03
0.5 of the way from A to E: -1.17 -1.17 -0.84 -0.84 -0.38 -0.38 -0.18 -0.18 2.90 2.90 3.44 3.44 5.60 5.60 6.12 6.12
0.5 of the way from E to Z: -1.59 -1.59 -0.83 -0.83 -0.35 -0.35 -0.14 -0.14 3.19 3.19 3.49 3.49 5.05 5.05 5.80 5.80
0.5 of the way from Z to C_2: -1.55 -1.55 -0.84 -0.84 -0.35 -0.35 -0.12 -0.12 3.17 3.17 3.44 3.44 5.07 5.07 5.75 5.75
0.5 of the way from C_2 to Y_2: -1.18 -1.17 -0.86 -0.83 -0.34 -0.34 -0.20 -0.17 2.87 2.98 3.42 3.47 5.55 5.58 5.82 6.29
0.5 of the way from Y_2 to Γ: -1.56 -1.55 -0.85 -0.83 -0.38 -0.33 -0.14 -0.11 3.18 3.22 3.41 3.45 4.61 5.46 5.72 5.90
The bands nearest the valence top, in eV from it, for the down spin:
Γ: -2.13 -2.10 -2.08 -2.06 -1.78 -1.74 -1.73 -1.73 3.18 3.35 3.54 3.78 3.87 3.95 4.28 4.64
Z: -2.14 -2.14 -2.05 -2.05 -1.77 -1.77 -1.73 -1.73 3.27 3.27 3.77 3.77 3.87 3.87 4.56 4.56
D: -2.14 -2.14 -2.06 -2.06 -2.02 -2.02 -1.58 -1.58 3.42 3.42 3.77 3.77 3.92 3.92 4.65 4.65
B: -2.15 -2.15 -2.06 -2.06 -2.02 -2.02 -1.58 -1.58 3.42 3.42 3.80 3.80 3.87 3.87 4.68 4.68
A: -2.04 -2.04 -1.99 -1.99 -1.41 -1.41 -1.15 -1.15 3.26 3.26 3.73 3.73 3.97 3.97 4.30 4.30
E: -2.05 -2.05 -1.99 -1.99 -1.41 -1.41 -1.15 -1.15 3.26 3.26 3.73 3.73 3.96 3.96 4.29 4.29
C_2: -2.06 -2.06 -2.03 -2.03 -1.36 -1.36 -1.17 -1.17 3.35 3.35 3.79 3.79 3.98 3.98 4.32 4.32
Y_2: -2.08 -2.07 -1.99 -1.99 -1.41 -1.32 -1.17 -1.17 3.29 3.40 3.78 3.80 3.94 4.02 4.22 4.45
0.5 of the way from Γ to Z: -2.14 -2.11 -2.08 -2.05 -1.78 -1.76 -1.73 -1.73 3.21 3.33 3.62 3.80 3.85 3.93 4.34 4.66
0.5 of the way from Z to D: -2.14 -2.14 -2.08 -2.08 -1.89 -1.89 -1.65 -1.65 3.35 3.35 3.77 3.77 3.90 3.90 4.65 4.65
0.5 of the way from D to B: -2.15 -2.15 -2.06 -2.06 -2.02 -2.02 -1.58 -1.58 3.42 3.42 3.78 3.78 3.90 3.90 4.66 4.66
0.5 of the way from B to Γ: -2.14 -2.13 -2.11 -2.06 -1.90 -1.88 -1.67 -1.64 3.29 3.40 3.69 3.80 3.86 3.93 4.49 4.66
0.5 of the way from Γ to A: -2.13 -2.11 -2.04 -2.02 -1.61 -1.57 -1.51 -1.50 3.31 3.39 3.76 3.78 3.88 3.96 4.38 4.44
0.5 of the way from A to E: -2.04 -2.04 -1.99 -1.99 -1.41 -1.41 -1.15 -1.15 3.26 3.26 3.73 3.73 3.96 3.96 4.29 4.29
0.5 of the way from E to Z: -2.12 -2.12 -2.03 -2.03 -1.59 -1.59 -1.51 -1.51 3.35 3.35 3.83 3.83 3.88 3.88 4.37 4.37
0.5 of the way from Z to C_2: -2.14 -2.14 -2.04 -2.04 -1.57 -1.57 -1.48 -1.48 3.39 3.39 3.83 3.83 3.87 3.87 4.36 4.36
0.5 of the way from C_2 to Y_2: -2.08 -2.07 -2.01 -2.01 -1.39 -1.34 -1.17 -1.17 3.31 3.39 3.78 3.79 3.95 4.01 4.25 4.41
0.5 of the way from Y_2 to Γ: -2.15 -2.15 -2.05 -2.02 -1.61 -1.54 -1.48 -1.47 3.33 3.45 3.76 3.80 3.89 3.96 4.35 4.43
The density of states per eV and atom, smeared by 0.1 eV, against the energy in eV from the valence top. An orbital's share counts only what lies in the atoms' spheres. Energies with no states are left out. Columns: total, B s, B p, O s, O p, K s, K d, Cr d, up, down.
-7.6: 0.01 0.00 0.00 0.00 0.00 0.00 0.00 0.00 0.01 0.00
-7.4: 0.09 0.02 0.00 0.01 0.04 0.00 0.00 0.00 0.07 0.02
-7.2: 0.21 0.04 0.00 0.01 0.10 0.00 0.00 0.01 0.13 0.09
-7.0: 0.20 0.04 0.00 0.01 0.10 0.00 0.00 0.00 0.07 0.13
-6.8: 0.41 0.07 0.00 0.03 0.21 0.00 0.00 0.01 0.28 0.13
-6.6: 0.71 0.12 0.01 0.05 0.37 0.00 0.00 0.01 0.30 0.40
-6.4: 0.26 0.02 0.02 0.01 0.13 0.00 0.00 0.01 0.13 0.12
-6.2: 0.35 0.00 0.04 0.01 0.18 0.00 0.00 0.01 0.20 0.15
-6.0: 0.50 0.01 0.07 0.01 0.26 0.00 0.00 0.02 0.29 0.22
-5.8: 0.87 0.01 0.12 0.02 0.47 0.01 0.00 0.03 0.45 0.42
-5.6: 0.96 0.00 0.14 0.02 0.54 0.01 0.00 0.03 0.45 0.51
-5.4: 0.91 0.00 0.14 0.02 0.53 0.00 0.01 0.02 0.42 0.49
-5.2: 0.35 0.00 0.05 0.01 0.20 0.00 0.00 0.00 0.11 0.24
-5.0: 0.02 0.00 0.00 0.00 0.01 0.00 0.00 0.00 0.00 0.02
-4.6: 0.02 0.00 0.00 0.00 0.01 0.00 0.00 0.00 0.02 0.00
-4.4: 0.25 0.00 0.02 0.00 0.14 0.00 0.00 0.01 0.19 0.06
-4.2: 0.34 0.00 0.03 0.00 0.20 0.00 0.00 0.01 0.13 0.22
-4.0: 0.22 0.00 0.01 0.00 0.12 0.00 0.00 0.02 0.12 0.10
-3.8: 0.49 0.00 0.02 0.00 0.27 0.00 0.00 0.06 0.41 0.09
-3.6: 0.56 0.00 0.02 0.00 0.32 0.00 0.00 0.06 0.35 0.20
-3.4: 0.70 0.00 0.02 0.00 0.43 0.01 0.00 0.05 0.29 0.41
-3.2: 0.73 0.00 0.01 0.00 0.47 0.01 0.00 0.04 0.20 0.53
-3.0: 0.62 0.00 0.01 0.00 0.39 0.01 0.00 0.04 0.39 0.23
-2.8: 0.62 0.00 0.01 0.00 0.41 0.01 0.00 0.03 0.37 0.25
-2.6: 0.83 0.00 0.01 0.00 0.56 0.01 0.01 0.02 0.32 0.51
-2.4: 0.40 0.00 0.01 0.00 0.28 0.00 0.00 0.01 0.14 0.27
-2.2: 0.92 0.00 0.01 0.00 0.66 0.01 0.01 0.01 0.55 0.37
-2.0: 0.89 0.00 0.01 0.00 0.64 0.01 0.01 0.01 0.37 0.52
-1.8: 0.40 0.00 0.00 0.00 0.29 0.00 0.00 0.01 0.22 0.18
-1.6: 0.56 0.00 0.00 0.00 0.41 0.00 0.01 0.01 0.28 0.28
-1.4: 0.37 0.00 0.00 0.00 0.27 0.00 0.00 0.01 0.16 0.21
-1.2: 0.22 0.00 0.00 0.00 0.17 0.00 0.00 0.00 0.08 0.14
-1.0: 0.09 0.00 0.00 0.00 0.01 0.00 0.00 0.06 0.08 0.01
-0.8: 0.33 0.00 0.00 0.00 0.02 0.00 0.00 0.26 0.33 0.00
-0.6: 0.12 0.00 0.00 0.00 0.01 0.00 0.00 0.09 0.12 0.00
-0.4: 0.24 0.00 0.00 0.00 0.04 0.00 0.00 0.16 0.24 0.00
-0.2: 0.33 0.00 0.00 0.00 0.07 0.00 0.00 0.21 0.33 0.00
0.0: 0.16 0.00 0.00 0.00 0.04 0.00 0.00 0.10 0.16 0.00
0.2: 0.01 0.00 0.00 0.00 0.00 0.00 0.00 0.00 0.01 0.00
2.8: 0.04 0.00 0.00 0.00 0.00 0.00 0.00 0.03 0.04 0.00
3.0: 0.13 0.00 0.00 0.00 0.01 0.00 0.00 0.09 0.12 0.00
3.2: 0.25 0.00 0.01 0.00 0.03 0.00 0.00 0.17 0.14 0.11
3.4: 0.67 0.00 0.01 0.01 0.09 0.01 0.01 0.45 0.40 0.27
3.6: 0.24 0.00 0.00 0.00 0.03 0.00 0.00 0.17 0.13 0.11
3.8: 0.48 0.00 0.00 0.00 0.03 0.01 0.01 0.36 0.00 0.47
4.0: 0.28 0.00 0.00 0.00 0.02 0.00 0.00 0.21 0.00 0.28
4.2: 0.10 0.00 0.00 0.00 0.01 0.00 0.00 0.07 0.00 0.10
4.4: 0.25 0.00 0.01 0.01 0.02 0.02 0.01 0.14 0.03 0.22
4.6: 0.28 0.00 0.00 0.01 0.03 0.02 0.01 0.17 0.01 0.27
4.8: 0.32 0.00 0.00 0.01 0.04 0.03 0.01 0.19 0.04 0.28
5.0: 0.10 0.00 0.00 0.00 0.01 0.03 0.01 0.02 0.04 0.06
5.2: 0.11 0.00 0.00 0.00 0.01 0.03 0.01 0.01 0.06 0.05
5.4: 0.20 0.00 0.00 0.00 0.02 0.04 0.03 0.01 0.13 0.08
5.6: 0.33 0.00 0.01 0.01 0.03 0.05 0.06 0.02 0.18 0.16
5.8: 0.28 0.00 0.02 0.00 0.03 0.04 0.05 0.01 0.15 0.13
6.0: 0.36 0.00 0.03 0.00 0.05 0.04 0.05 0.02 0.15 0.21
6.2: 0.25 0.00 0.03 0.00 0.04 0.03 0.03 0.01 0.15 0.10
6.4: 0.45 0.00 0.06 0.01 0.06 0.04 0.07 0.02 0.24 0.21
6.6: 0.39 0.00 0.04 0.01 0.05 0.04 0.08 0.01 0.17 0.22
6.8: 0.48 0.00 0.03 0.01 0.05 0.04 0.13 0.01 0.26 0.22
7.0: 0.52 0.00 0.03 0.01 0.04 0.04 0.17 0.01 0.23 0.29
7.2: 0.43 0.00 0.02 0.01 0.04 0.04 0.15 0.01 0.22 0.22
7.4: 0.36 0.00 0.02 0.01 0.03 0.05 0.13 0.00 0.19 0.17
7.6: 0.42 0.00 0.02 0.01 0.03 0.06 0.15 0.01 0.21 0.21
7.8: 0.39 0.00 0.01 0.01 0.03 0.04 0.16 0.00 0.18 0.21
8.0: 0.37 0.00 0.01 0.01 0.02 0.03 0.17 0.00 0.20 0.18
8.2: 0.46 0.00 0.01 0.01 0.03 0.03 0.22 0.00 0.26 0.20
8.4: 0.48 0.00 0.02 0.01 0.03 0.03 0.22 0.00 0.23 0.25
8.6: 0.48 0.00 0.02 0.01 0.03 0.03 0.23 0.00 0.26 0.21
8.8: 0.59 0.00 0.02 0.02 0.03 0.03 0.28 0.00 0.30 0.30

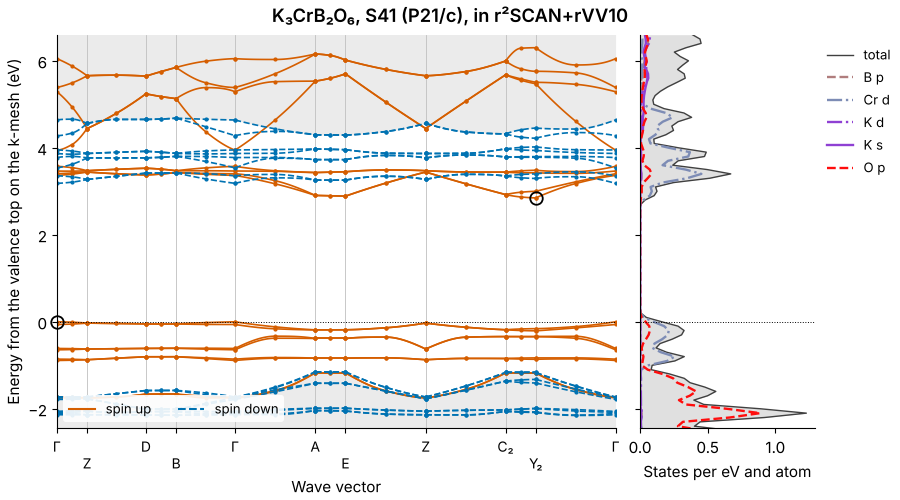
Bands and density of states of S41, in its cell of 24 atoms. The gap is 2.85 eV and indirect. The valence top lies at Γ with most weight on Cr d, and the conduction bottom at Y₂ with most on Cr d. Dots are calculated levels and lines join them in order of energy; only 16 bands round the valence top were kept for each spin, and any others lie in the grey areas. Rings mark the band edges.

S5, an ordered state, has 48 atoms in the cell that was calculated.
Its relaxation, from the learned potential's structure, with the volume in Å³/atom, the pressure in GPa, the largest force in eV/Å and the energy in meV/atom above the last step's:
13.596 0.00 0.106 +0.37
13.326 +1.08 0.117 +0.76
13.519 -0.07 0.035 0.00
Relaxed:
P1; a 6.912, b 9.007, c 11.103, α 105.3, β 97.6, γ 98.4
K 0.834 0.795 0.218
K 0.895 0.546 0.002
K 0.710 0.128 0.328
K 0.394 0.762 0.311
K 0.189 0.180 0.405
K 0.587 0.421 0.238
K 0.645 0.214 0.940
K 0.363 0.557 0.524
K 0.199 0.130 0.806
K 0.072 0.777 0.815
K 0.646 0.860 0.753
K 0.083 0.425 0.732
Cr 0.998 0.752 0.493
Cr 0.127 0.232 0.112
Cr 0.508 0.744 0.979
Cr 0.622 0.238 0.615
B 0.053 0.465 0.256
B 0.421 0.996 0.069
B 0.907 0.980 0.039
B 0.333 0.515 0.017
B 0.533 0.463 0.749
B 0.909 0.007 0.563
B 0.412 0.984 0.570
B 0.795 0.523 0.514
O 0.375 0.138 0.121
O 0.932 0.941 0.440
O 0.029 0.612 0.318
O 0.916 0.363 0.153
O 0.720 0.632 0.461
O 0.977 0.058 0.166
O 0.684 0.381 0.503
O 0.800 0.830 0.991
O 0.492 0.902 0.139
O 0.537 0.568 0.059
O 0.222 0.403 0.280
O 0.467 0.049 0.476
O 0.875 0.155 0.607
O 0.418 0.933 0.939
O 0.490 0.606 0.801
O 0.398 0.349 0.653
O 0.243 0.624 0.973
O 0.502 0.078 0.690
O 0.233 0.372 0.011
O 0.293 0.841 0.547
O 0.943 0.910 0.639
O 0.995 0.575 0.570
O 0.713 0.415 0.775
O 0.964 0.067 0.959
K has 5 to 7 O at 2.42–3.18 Å (uncounted ones from 3.00); Cr has 6 O at 1.97–2.08 Å; B has 3 O at 1.36–1.40 Å.
By those neighbours, the K polyhedra share corners, edges and faces with one another and form a three-dimensional network; no two Cr share an anion; no two B share an anion. All the bonds between cations and anions together form a three-dimensional network.

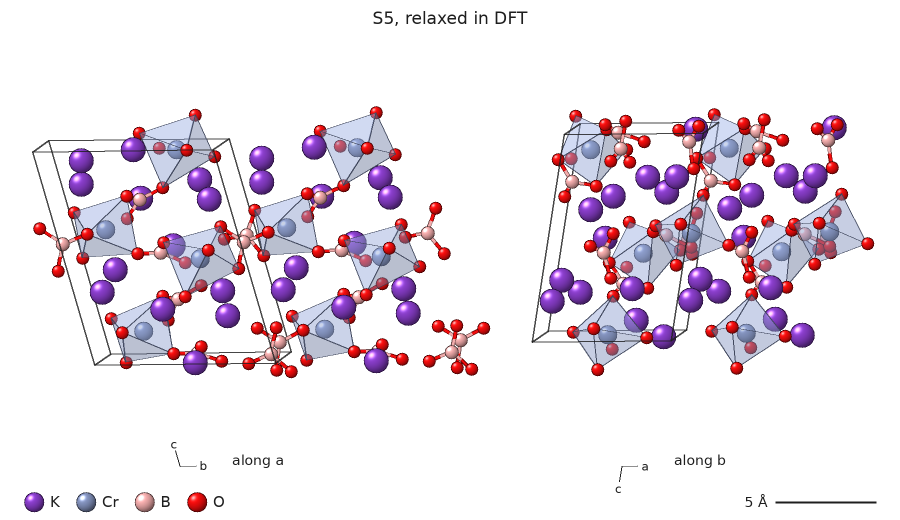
S5, relaxed in DFT, seen along a (left) and along b (right), with its conventional cell outlined. Polyhedra are drawn round Cr, and the bonds of K are left out.

Volume 13.52 Å³/atom. Energy +11.4 meV/atom above DFT's lowest, where the learned potential had +10.7 above its own lowest of these.
On the final k-mesh, 4×3×2, the largest force is 0.039 eV/Å.
The gap is 3.12 eV, and direct.
The valence top lies at k = (0.000, 0.000, 0.000) in the calculated cell's axes in the up spin, and is, by the weights at the k-mesh's own edge, 76% Cr d and 22% O p. Its inverse masses along x, y and z are 0.01, 0.02 and 0.01 per electron mass.
The conduction bottom lies at k = (0.000, 0.000, 0.000) in the calculated cell's axes in the up spin, and is, by the weights at the k-mesh's own edge, 77% Cr d and 15% O p. Its inverse masses along x, y and z are 0.05, 0.06 and 0.02 per electron mass.
The net moment's size is 12.00 μB for the 48 atoms, with Cr 2.69 in the atoms' spheres.
The relaxation and the bands in r²SCAN+rVV10 took 7851 s on 16 CPU cores (AMD EPYC).
The density of states per eV and atom, smeared by 0.1 eV, against the energy in eV from the valence top. An orbital's share counts only what lies in the atoms' spheres. Energies with no states are left out. Columns: total, B s, B p, O p, K s, K d, Cr d, up, down.
-7.4: 0.07 0.01 0.00 0.03 0.00 0.00 0.00 0.05 0.01
-7.2: 0.25 0.04 0.00 0.13 0.00 0.00 0.00 0.14 0.10
-7.0: 0.36 0.07 0.00 0.19 0.00 0.00 0.01 0.19 0.17
-6.8: 0.51 0.09 0.00 0.27 0.00 0.00 0.01 0.26 0.25
-6.6: 0.43 0.08 0.00 0.23 0.00 0.00 0.01 0.17 0.26
-6.4: 0.07 0.01 0.00 0.04 0.00 0.00 0.00 0.04 0.04
-6.2: 0.30 0.00 0.04 0.17 0.00 0.00 0.01 0.24 0.06
-6.0: 0.79 0.01 0.11 0.44 0.01 0.00 0.03 0.46 0.34
-5.8: 0.95 0.00 0.13 0.53 0.01 0.01 0.03 0.44 0.52
-5.6: 0.94 0.00 0.13 0.52 0.01 0.01 0.03 0.43 0.51
-5.4: 0.65 0.00 0.09 0.36 0.00 0.00 0.02 0.29 0.35
-5.2: 0.36 0.00 0.04 0.19 0.00 0.00 0.01 0.17 0.20
-5.0: 0.23 0.00 0.03 0.12 0.00 0.00 0.01 0.12 0.12
-4.8: 0.17 0.00 0.02 0.09 0.00 0.00 0.00 0.07 0.10
-4.6: 0.17 0.00 0.02 0.09 0.00 0.00 0.01 0.11 0.06
-4.4: 0.23 0.00 0.02 0.13 0.00 0.00 0.01 0.11 0.13
-4.2: 0.21 0.00 0.02 0.12 0.00 0.00 0.00 0.11 0.11
-4.0: 0.27 0.00 0.01 0.17 0.00 0.00 0.01 0.15 0.12
-3.8: 0.30 0.00 0.01 0.19 0.00 0.00 0.02 0.16 0.15
-3.6: 0.32 0.00 0.01 0.19 0.00 0.00 0.03 0.19 0.13
-3.4: 0.37 0.00 0.01 0.22 0.00 0.00 0.04 0.28 0.09
-3.2: 0.71 0.00 0.01 0.44 0.01 0.01 0.06 0.41 0.30
-3.0: 0.79 0.00 0.02 0.51 0.01 0.01 0.05 0.38 0.41
-2.8: 0.84 0.00 0.02 0.55 0.01 0.01 0.04 0.35 0.49
-2.6: 0.83 0.00 0.01 0.57 0.01 0.01 0.03 0.37 0.46
-2.4: 0.96 0.00 0.01 0.67 0.01 0.01 0.02 0.47 0.48
-2.2: 0.89 0.00 0.01 0.62 0.01 0.01 0.02 0.43 0.45
-2.0: 0.73 0.00 0.00 0.53 0.00 0.01 0.01 0.35 0.38
-1.8: 0.61 0.00 0.00 0.44 0.00 0.01 0.01 0.30 0.31
-1.6: 0.52 0.00 0.00 0.38 0.00 0.00 0.01 0.23 0.29
-1.4: 0.14 0.00 0.00 0.11 0.00 0.00 0.00 0.04 0.11
-0.8: 0.01 0.00 0.00 0.00 0.00 0.00 0.01 0.01 0.00
-0.6: 0.23 0.00 0.00 0.03 0.00 0.00 0.17 0.23 0.00
-0.4: 0.50 0.00 0.01 0.07 0.00 0.00 0.36 0.50 0.00
-0.2: 0.34 0.00 0.00 0.06 0.00 0.00 0.24 0.34 0.00
0.0: 0.16 0.00 0.00 0.03 0.00 0.00 0.11 0.16 0.00
0.2: 0.01 0.00 0.00 0.00 0.00 0.00 0.01 0.01 0.00
3.0: 0.04 0.00 0.00 0.01 0.00 0.00 0.03 0.04 0.00
3.2: 0.22 0.00 0.00 0.03 0.00 0.00 0.15 0.22 0.00
3.4: 0.36 0.00 0.00 0.06 0.00 0.00 0.25 0.36 0.00
3.6: 0.31 0.00 0.00 0.04 0.01 0.00 0.21 0.21 0.10
3.8: 0.49 0.00 0.00 0.02 0.01 0.01 0.35 0.02 0.46
4.0: 0.55 0.00 0.00 0.03 0.01 0.01 0.40 0.02 0.53
4.2: 0.22 0.00 0.00 0.01 0.02 0.00 0.14 0.03 0.20
4.4: 0.19 0.00 0.00 0.02 0.02 0.01 0.10 0.03 0.17
4.6: 0.40 0.00 0.01 0.04 0.02 0.01 0.24 0.03 0.37
4.8: 0.36 0.00 0.01 0.04 0.02 0.01 0.20 0.05 0.31
5.0: 0.16 0.00 0.00 0.02 0.02 0.01 0.05 0.05 0.11
5.2: 0.18 0.00 0.00 0.02 0.03 0.02 0.01 0.10 0.07
5.4: 0.27 0.00 0.01 0.04 0.03 0.04 0.01 0.15 0.12
5.6: 0.32 0.00 0.02 0.05 0.03 0.05 0.01 0.17 0.15
5.8: 0.39 0.00 0.02 0.06 0.04 0.06 0.02 0.19 0.20
6.0: 0.42 0.00 0.02 0.06 0.05 0.08 0.01 0.20 0.22
6.2: 0.38 0.00 0.02 0.05 0.06 0.08 0.01 0.18 0.20
6.4: 0.31 0.00 0.01 0.03 0.05 0.08 0.01 0.15 0.16
6.6: 0.31 0.00 0.01 0.02 0.04 0.10 0.00 0.15 0.15
6.8: 0.32 0.00 0.01 0.02 0.04 0.11 0.00 0.16 0.16
7.0: 0.38 0.00 0.02 0.03 0.05 0.14 0.00 0.20 0.19
7.2: 0.43 0.00 0.02 0.03 0.04 0.17 0.00 0.22 0.21
7.4: 0.52 0.00 0.03 0.03 0.05 0.21 0.01 0.27 0.25
7.6: 0.51 0.00 0.03 0.03 0.04 0.21 0.00 0.25 0.26
7.8: 0.48 0.00 0.03 0.03 0.04 0.19 0.00 0.24 0.24
8.0: 0.51 0.00 0.04 0.04 0.03 0.20 0.00 0.26 0.25
8.2: 0.53 0.00 0.04 0.04 0.03 0.22 0.00 0.27 0.27
8.4: 0.51 0.00 0.04 0.04 0.03 0.22 0.00 0.25 0.26
8.6: 0.45 0.00 0.03 0.03 0.02 0.20 0.00 0.21 0.24

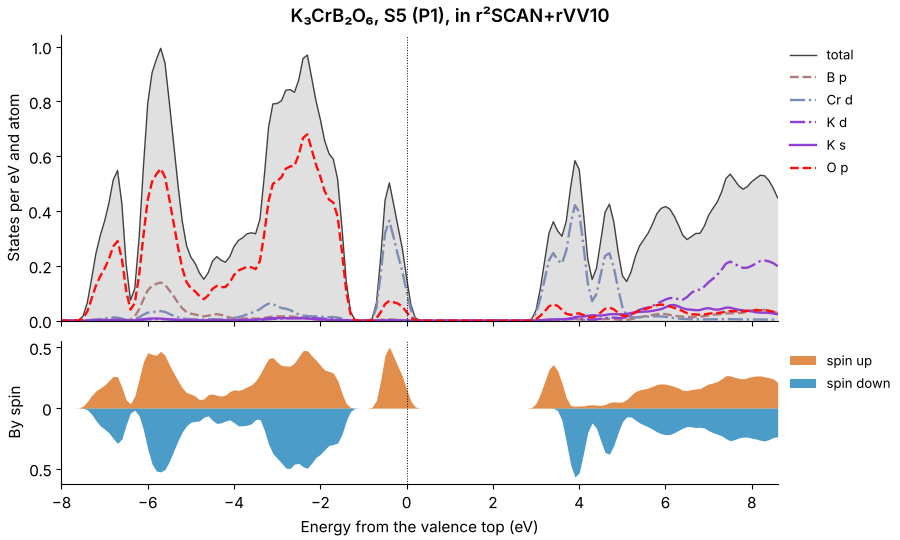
Density of states of S5, smeared by 0.1 eV. The gap on the k-mesh is 3.12 eV. The valence top has most weight on Cr d, and the conduction bottom on Cr d. No bands along a path were calculated for this cell of 48 atoms.

S6, an ordered state, has 24 atoms in the cell that was calculated.
Its relaxation, from the learned potential's structure, with the volume in Å³/atom, the pressure in GPa, the largest force in eV/Å and the energy in meV/atom above the last step's:
13.692 +0.04 0.139 +0.33
13.420 +1.14 0.155 +0.88
13.636 -0.05 0.015 0.00
Relaxed:
Iba2; a 7.074, b 15.057, c 6.145, α 90.0, β 90.0, γ 90.0
K 8c 0.275 0.310 0.810
K 4a 0.000 0.000 0.020
Cr 4b 0.500 0.000 0.001
B 8c 0.709 0.102 0.311
O 8c 0.816 0.492 0.755
O 8c 0.073 0.373 0.460
O 8c 0.141 0.146 0.739
K has 7 or 8 O at 2.66–3.10 Å; Cr has 6 O at 1.99–2.03 Å; B has 3 O at 1.32–1.46 Å.
By those neighbours, the K polyhedra share corners, edges and faces with one another and form a three-dimensional network; the Cr polyhedra share edges with one another and form chains; no two B share an anion. All the bonds between cations and anions together form a three-dimensional network.

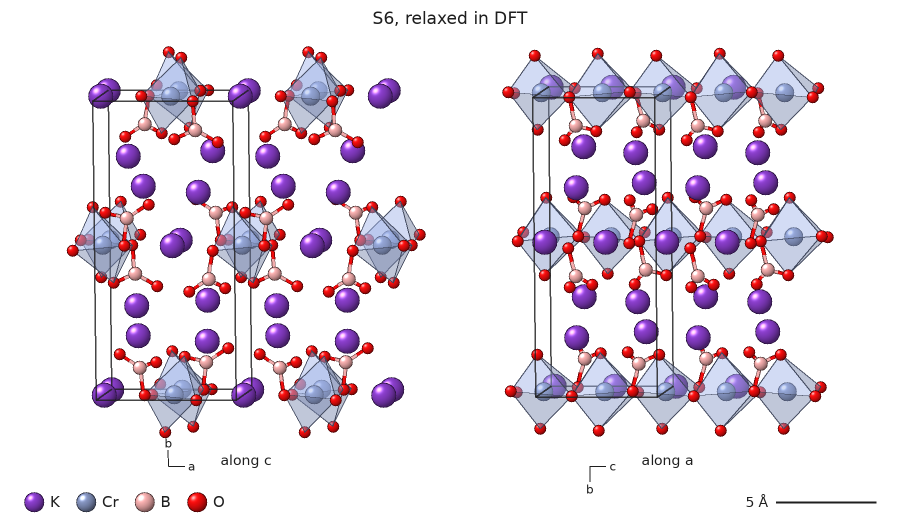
S6, relaxed in DFT, seen along c (left) and along a (right), with its conventional cell outlined. Polyhedra are drawn round Cr, and the bonds of K are left out.

Volume 13.64 Å³/atom. Energy +12.1 meV/atom above DFT's lowest, where the learned potential had +12.3 above its own lowest of these.
On the final k-mesh, 4×4×3, the largest force is 0.016 eV/Å.
The gap is 3.21 eV, and direct to within 0.005 eV.
The valence top lies at R in the up spin, and is, by the weights at the k-mesh's own edge, 74% Cr d and 24% O p, 2-fold degenerate or nearly so. Its inverse masses along x, y and z, as a mean over those bands, are 0.05, 0.00 and 0.41 per electron mass.
The conduction bottom lies at R in the up spin, and is, by the weights at the k-mesh's own edge, 77% Cr d and 14% O p, 2-fold degenerate or nearly so. Its inverse masses along x, y and z, as a mean over those bands, are 0.44, 0.00 and 0.82 per electron mass.
The net moment's size is 6.00 μB for the 24 atoms, with Cr 2.69 in the atoms' spheres.
The relaxation and the bands in r²SCAN+rVV10 took 1794 s on 16 CPU cores (AMD EPYC).
The bands nearest the valence top, in eV from it, for the up spin:
Γ: -1.13 -1.10 -0.51 -0.46 -0.25 -0.13 -0.08 -0.07 3.35 3.62 3.64 3.81 4.62 6.48 6.61 6.66
X: -1.15 -1.03 -0.52 -0.46 -0.24 -0.18 -0.08 -0.07 3.35 3.58 3.61 3.83 5.66 5.77 6.42 6.63
F_0: -1.11 -1.04 -0.51 -0.46 -0.25 -0.18 -0.09 -0.07 3.43 3.65 3.67 3.86 6.04 6.06 6.37 6.56
SIGMA_0: -1.11 -1.04 -0.51 -0.46 -0.25 -0.18 -0.09 -0.07 3.43 3.65 3.67 3.86 6.04 6.06 6.37 6.56
LAMBDA_0: -1.14 -1.06 -0.37 -0.34 -0.13 -0.10 -0.03 -0.02 3.33 3.38 3.74 3.82 6.45 6.48 6.62 6.63
G_0: -1.14 -1.06 -0.37 -0.34 -0.13 -0.10 -0.03 -0.02 3.33 3.38 3.74 3.82 6.45 6.48 6.62 6.63
R: -1.10 -1.10 -0.36 -0.36 -0.10 -0.10 0.00 0.00 3.21 3.21 3.76 3.76 6.52 6.52 6.82 6.82
W: -1.10 -1.10 -0.36 -0.36 -0.10 -0.10 0.00 0.00 3.21 3.21 3.76 3.76 6.52 6.52 6.90 6.91
S: -1.10 -1.10 -0.35 -0.35 -0.11 -0.11 -0.01 -0.01 3.35 3.35 3.79 3.79 6.42 6.42 6.54 6.54
T: -1.09 -1.05 -0.50 -0.46 -0.25 -0.17 -0.09 -0.07 3.44 3.66 3.68 3.86 5.84 5.97 6.52 6.56
0.5 of the way from Γ to X: -1.12 -1.08 -0.51 -0.46 -0.24 -0.16 -0.08 -0.07 3.35 3.61 3.62 3.82 4.93 6.49 6.51 6.56
0.5 of the way from X to F_0: -1.14 -1.04 -0.51 -0.46 -0.24 -0.18 -0.08 -0.07 3.38 3.61 3.63 3.84 5.76 5.94 6.39 6.61
0.5 of the way from SIGMA_0 to Γ: -1.09 -1.08 -0.51 -0.46 -0.25 -0.15 -0.09 -0.07 3.41 3.65 3.67 3.84 5.09 6.40 6.56 6.67
0.5 of the way from Γ to LAMBDA_0: -1.14 -1.08 -0.42 -0.35 -0.12 -0.10 -0.09 -0.04 3.33 3.47 3.73 3.81 5.28 6.39 6.82 6.86
0.5 of the way from G_0 to X: -1.15 -1.04 -0.45 -0.38 -0.16 -0.15 -0.09 -0.07 3.34 3.52 3.64 3.83 5.88 6.03 6.49 6.65
0.5 of the way from Γ to R: -1.12 -1.08 -0.43 -0.37 -0.13 -0.13 -0.09 -0.05 3.32 3.46 3.71 3.82 5.39 6.42 6.69 6.92
0.5 of the way from R to W: -1.10 -1.10 -0.36 -0.36 -0.10 -0.10 0.00 0.00 3.21 3.21 3.76 3.76 6.52 6.52 6.85 6.85
0.5 of the way from W to S: -1.09 -1.09 -0.35 -0.35 -0.10 -0.10 -0.01 -0.01 3.28 3.28 3.78 3.78 6.50 6.50 6.62 6.62
0.5 of the way from S to Γ: -1.12 -1.09 -0.43 -0.37 -0.14 -0.12 -0.09 -0.05 3.33 3.50 3.70 3.81 5.18 6.41 6.74 6.89
0.5 of the way from Γ to T: -1.10 -1.08 -0.51 -0.46 -0.25 -0.15 -0.09 -0.07 3.40 3.64 3.66 3.83 5.02 6.43 6.56 6.63
0.5 of the way from T to W: -1.10 -1.08 -0.44 -0.38 -0.14 -0.11 -0.09 -0.05 3.32 3.44 3.70 3.83 6.12 6.28 6.53 6.62
The bands nearest the valence top, in eV from it, for the down spin:
Γ: -1.65 -1.55 -1.51 -1.45 -1.16 -1.13 -1.10 -1.08 3.34 3.76 4.10 4.11 4.12 4.32 4.74 4.77
X: -1.82 -1.66 -1.53 -1.44 -1.21 -1.16 -1.11 -1.00 3.33 3.77 4.09 4.10 4.12 4.32 4.74 4.86
F_0: -1.73 -1.68 -1.48 -1.44 -1.23 -1.18 -1.07 -1.00 3.39 3.80 4.08 4.11 4.13 4.33 4.81 4.90
SIGMA_0: -1.73 -1.68 -1.48 -1.44 -1.23 -1.18 -1.07 -1.00 3.39 3.80 4.08 4.11 4.13 4.33 4.81 4.90
LAMBDA_0: -1.65 -1.64 -1.46 -1.45 -1.23 -1.21 -1.11 -1.04 3.72 3.91 4.08 4.10 4.11 4.27 4.69 4.71
G_0: -1.65 -1.64 -1.46 -1.45 -1.23 -1.21 -1.11 -1.04 3.72 3.91 4.08 4.10 4.11 4.27 4.69 4.71
R: -1.62 -1.62 -1.45 -1.45 -1.11 -1.11 -1.07 -1.07 3.83 3.83 4.08 4.08 4.21 4.21 4.53 4.53
W: -1.62 -1.62 -1.46 -1.46 -1.11 -1.11 -1.08 -1.08 3.83 3.83 4.08 4.08 4.21 4.21 4.53 4.53
S: -1.64 -1.64 -1.44 -1.44 -1.21 -1.21 -1.08 -1.08 3.82 3.82 4.09 4.09 4.20 4.20 4.69 4.69
T: -1.77 -1.59 -1.47 -1.45 -1.24 -1.20 -1.05 -1.00 3.40 3.80 4.08 4.11 4.13 4.33 4.82 4.91
0.5 of the way from Γ to X: -1.79 -1.60 -1.52 -1.44 -1.18 -1.15 -1.10 -1.05 3.34 3.77 4.09 4.10 4.12 4.32 4.73 4.87
0.5 of the way from X to F_0: -1.79 -1.70 -1.49 -1.46 -1.19 -1.18 -1.10 -1.00 3.35 3.77 4.09 4.11 4.11 4.32 4.76 4.88
0.5 of the way from SIGMA_0 to Γ: -1.67 -1.62 -1.45 -1.44 -1.20 -1.20 -1.06 -1.03 3.38 3.79 4.09 4.11 4.12 4.33 4.80 4.89
0.5 of the way from Γ to LAMBDA_0: -1.72 -1.53 -1.48 -1.41 -1.19 -1.17 -1.11 -1.07 3.57 3.96 4.01 4.09 4.10 4.32 4.71 4.77
0.5 of the way from G_0 to X: -1.78 -1.57 -1.56 -1.46 -1.22 -1.17 -1.11 -1.01 3.46 3.87 4.06 4.09 4.11 4.33 4.72 4.80
0.5 of the way from Γ to R: -1.69 -1.54 -1.47 -1.43 -1.18 -1.18 -1.07 -1.06 3.54 3.93 4.04 4.09 4.10 4.32 4.70 4.75
0.5 of the way from R to W: -1.62 -1.62 -1.45 -1.45 -1.11 -1.11 -1.08 -1.08 3.83 3.83 4.08 4.08 4.21 4.21 4.53 4.53
0.5 of the way from W to S: -1.63 -1.63 -1.45 -1.45 -1.17 -1.17 -1.07 -1.07 3.82 3.82 4.08 4.08 4.21 4.21 4.61 4.61
0.5 of the way from S to Γ: -1.72 -1.53 -1.50 -1.43 -1.19 -1.17 -1.09 -1.08 3.52 3.91 4.04 4.10 4.10 4.33 4.71 4.79
0.5 of the way from Γ to T: -1.71 -1.60 -1.46 -1.45 -1.20 -1.18 -1.07 -1.03 3.37 3.79 4.09 4.11 4.12 4.33 4.78 4.89
0.5 of the way from T to W: -1.72 -1.54 -1.49 -1.46 -1.19 -1.15 -1.05 -1.03 3.55 3.94 4.05 4.08 4.09 4.31 4.68 4.72
The density of states per eV and atom, smeared by 0.1 eV, against the energy in eV from the valence top. An orbital's share counts only what lies in the atoms' spheres. Energies with no states are left out. Columns: total, B s, B p, O p, K s, K d, Cr d, up, down.
-7.0: 0.11 0.01 0.00 0.05 0.00 0.00 0.01 0.11 0.00
-6.8: 0.42 0.05 0.02 0.21 0.00 0.00 0.02 0.32 0.10
-6.6: 0.69 0.08 0.03 0.35 0.00 0.00 0.02 0.30 0.39
-6.4: 0.41 0.05 0.02 0.22 0.00 0.00 0.01 0.10 0.31
-6.2: 0.03 0.00 0.00 0.02 0.00 0.00 0.00 0.00 0.03
-6.0: 0.04 0.00 0.00 0.02 0.00 0.00 0.00 0.04 0.01
-5.8: 0.18 0.01 0.02 0.10 0.00 0.00 0.01 0.12 0.06
-5.6: 0.46 0.01 0.04 0.24 0.00 0.00 0.02 0.31 0.15
-5.4: 0.71 0.01 0.07 0.39 0.01 0.00 0.02 0.34 0.38
-5.2: 0.62 0.01 0.06 0.34 0.00 0.00 0.02 0.29 0.33
-5.0: 0.79 0.02 0.08 0.45 0.00 0.00 0.04 0.41 0.37
-4.8: 0.95 0.03 0.09 0.54 0.00 0.00 0.04 0.51 0.44
-4.6: 0.86 0.02 0.09 0.48 0.01 0.00 0.03 0.39 0.47
-4.4: 0.36 0.01 0.04 0.20 0.00 0.00 0.01 0.10 0.27
-4.2: 0.03 0.00 0.00 0.02 0.00 0.00 0.00 0.00 0.03
-3.6: 0.07 0.00 0.01 0.04 0.00 0.00 0.00 0.07 0.00
-3.4: 0.40 0.00 0.04 0.25 0.00 0.00 0.02 0.27 0.13
-3.2: 0.50 0.00 0.04 0.32 0.00 0.00 0.02 0.25 0.26
-3.0: 0.56 0.00 0.03 0.34 0.00 0.00 0.04 0.35 0.21
-2.8: 0.72 0.00 0.04 0.46 0.00 0.00 0.04 0.27 0.45
-2.6: 0.61 0.00 0.02 0.39 0.00 0.00 0.04 0.41 0.21
-2.4: 0.90 0.00 0.02 0.61 0.01 0.01 0.04 0.38 0.52
-2.2: 0.45 0.00 0.01 0.30 0.00 0.00 0.02 0.16 0.29
-2.0: 0.52 0.00 0.01 0.33 0.01 0.00 0.04 0.40 0.12
-1.8: 0.75 0.00 0.01 0.50 0.01 0.01 0.03 0.35 0.41
-1.6: 0.76 0.00 0.01 0.52 0.01 0.01 0.02 0.35 0.41
-1.4: 0.56 0.00 0.00 0.39 0.00 0.01 0.01 0.22 0.34
-1.2: 0.92 0.00 0.00 0.64 0.01 0.01 0.02 0.46 0.46
-1.0: 0.58 0.00 0.00 0.41 0.00 0.01 0.01 0.23 0.34
-0.8: 0.02 0.00 0.00 0.01 0.00 0.00 0.00 0.01 0.01
-0.6: 0.07 0.00 0.00 0.01 0.00 0.00 0.05 0.07 0.00
-0.4: 0.31 0.00 0.00 0.05 0.00 0.00 0.23 0.31 0.00
-0.2: 0.44 0.00 0.00 0.09 0.00 0.00 0.29 0.44 0.00
0.0: 0.41 0.00 0.00 0.08 0.00 0.00 0.27 0.41 0.00
0.2: 0.02 0.00 0.00 0.00 0.00 0.00 0.01 0.02 0.00
3.2: 0.12 0.00 0.00 0.02 0.00 0.00 0.08 0.11 0.01
3.4: 0.29 0.00 0.00 0.04 0.00 0.00 0.20 0.22 0.07
3.6: 0.28 0.00 0.00 0.04 0.00 0.00 0.19 0.20 0.08
3.8: 0.44 0.00 0.00 0.06 0.00 0.00 0.31 0.27 0.17
4.0: 0.45 0.00 0.00 0.03 0.00 0.00 0.34 0.04 0.41
4.2: 0.39 0.00 0.00 0.02 0.00 0.00 0.30 0.00 0.39
4.4: 0.12 0.00 0.00 0.01 0.00 0.00 0.10 0.00 0.12
4.6: 0.17 0.00 0.00 0.02 0.00 0.00 0.12 0.00 0.17
4.8: 0.22 0.00 0.00 0.02 0.00 0.00 0.15 0.00 0.21
5.0: 0.22 0.00 0.00 0.03 0.01 0.00 0.14 0.01 0.20
5.2: 0.26 0.00 0.00 0.03 0.02 0.00 0.16 0.03 0.23
5.4: 0.07 0.00 0.00 0.01 0.02 0.00 0.02 0.02 0.05
5.6: 0.04 0.00 0.00 0.00 0.02 0.00 0.00 0.02 0.02
5.8: 0.07 0.00 0.00 0.01 0.03 0.00 0.00 0.04 0.03
6.0: 0.07 0.00 0.00 0.01 0.03 0.00 0.00 0.04 0.03
6.2: 0.10 0.00 0.00 0.01 0.03 0.01 0.00 0.05 0.04
6.4: 0.31 0.00 0.02 0.03 0.05 0.06 0.01 0.20 0.11
6.6: 0.60 0.00 0.05 0.07 0.06 0.14 0.01 0.31 0.29
6.8: 0.45 0.00 0.04 0.05 0.05 0.10 0.01 0.20 0.25
7.0: 0.40 0.00 0.03 0.04 0.05 0.08 0.01 0.21 0.19
7.2: 0.53 0.00 0.03 0.05 0.06 0.13 0.01 0.28 0.25
7.4: 0.70 0.00 0.04 0.07 0.07 0.19 0.01 0.36 0.34
7.6: 0.66 0.00 0.05 0.07 0.05 0.18 0.01 0.33 0.34
7.8: 0.58 0.00 0.05 0.06 0.03 0.15 0.01 0.26 0.32
8.0: 0.44 0.00 0.02 0.04 0.03 0.12 0.00 0.23 0.21
8.2: 0.54 0.00 0.02 0.05 0.04 0.17 0.01 0.29 0.25
8.4: 0.52 0.00 0.02 0.06 0.04 0.18 0.01 0.24 0.28
8.6: 0.39 0.00 0.02 0.04 0.03 0.15 0.00 0.20 0.20
8.8: 0.39 0.00 0.01 0.03 0.02 0.16 0.00 0.20 0.19
9.0: 0.54 0.00 0.02 0.04 0.03 0.24 0.00 0.27 0.27

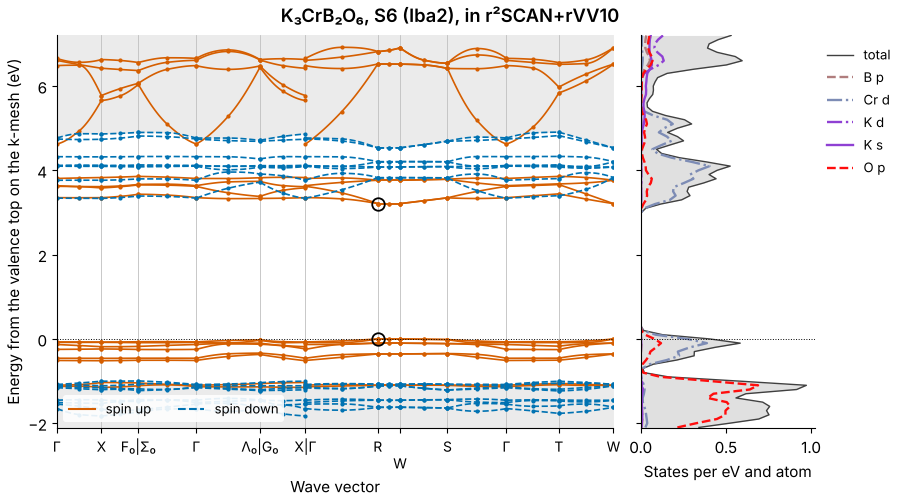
Bands and density of states of S6, in its cell of 24 atoms. The gap is 3.21 eV and direct. The valence top lies at R with most weight on Cr d, and the conduction bottom at R with most on Cr d. Dots are calculated levels and lines join them in order of energy; only 16 bands round the valence top were kept for each spin, and any others lie in the grey areas. Rings mark the band edges.

S63, an ordered state, has 24 atoms in the cell that was calculated.
Its relaxation, from the learned potential's structure, with the volume in Å³/atom, the pressure in GPa, the largest force in eV/Å and the energy in meV/atom above the last step's:
14.517 +0.02 0.127 +0.38
14.228 +0.74 0.138 +0.48
14.391 -0.07 0.038 0.00
Relaxed:
P21; a 6.965, b 6.209, c 8.256, α 90.0, β 104.7, γ 90.0
K 2a 0.465 0.424 0.791
K 2a 0.930 0.274 0.616
K 2a 0.871 0.398 0.112
Cr 2a 0.427 0.430 0.332
B 2a 0.682 0.670 0.495
B 2a 0.257 0.456 0.044
O 2a 0.391 0.291 0.114
O 2a 0.488 0.661 0.519
O 2a 0.139 0.459 0.890
O 2a 0.808 0.811 0.594
O 2a 0.264 0.619 0.165
O 2a 0.709 0.545 0.367
K has 6 or 7 O at 2.53–3.00 Å; Cr has 6 O at 1.94–2.07 Å; B has 3 O at 1.32–1.42 Å.
By those neighbours, the K polyhedra share corners, edges and faces with one another and form a three-dimensional network; the Cr polyhedra share corners with one another and form chains; no two B share an anion. All the bonds between cations and anions together form a three-dimensional network.

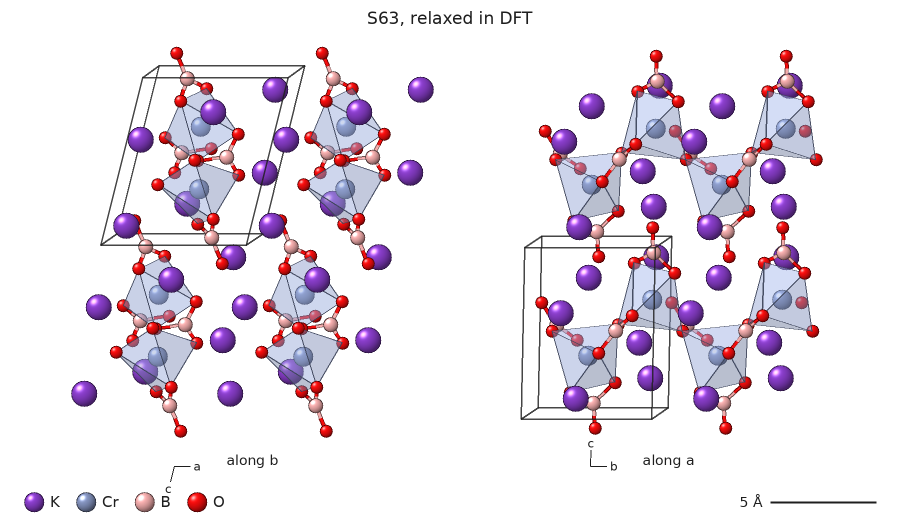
S63, relaxed in DFT, seen along b (left) and along a (right), with its conventional cell outlined. Polyhedra are drawn round Cr, and the bonds of K are left out.

Volume 14.39 Å³/atom. Energy +33.4 meV/atom above DFT's lowest, where the learned potential had +28.5 above its own lowest of these.
On the final k-mesh, 4×4×3, the largest force is 0.041 eV/Å.
The gap is 2.59 eV, and direct to within 0.005 eV.
The valence top lies at B in the up spin, and is, by the weights at the k-mesh's own edge, 74% Cr d and 24% O p. Its inverse masses along x, y and z are 0.01, -0.06 and 0.09 per electron mass.
The conduction bottom lies at B in the up spin, and is, by the weights at the k-mesh's own edge, 82% Cr d, 10% O p and 3% O s. Its inverse masses along x, y and z are 0.19, 0.37 and 0.13 per electron mass.
The net moment's size is 6.00 μB for the 24 atoms, with Cr 2.68 in the atoms' spheres.
The relaxation and the bands in r²SCAN+rVV10 took 2083 s on 16 CPU cores (AMD EPYC).
The bands nearest the valence top, in eV from it, for the up spin:
Γ: -1.20 -1.11 -0.88 -0.59 -0.36 -0.09 -0.06 -0.02 2.62 2.88 3.53 3.82 4.04 5.59 5.77 5.98
Z: -1.23 -1.23 -0.56 -0.56 -0.32 -0.32 -0.04 -0.04 2.81 2.81 3.68 3.68 5.22 5.22 5.77 5.77
D: -1.26 -1.26 -0.57 -0.57 -0.31 -0.31 -0.04 -0.04 2.81 2.81 3.65 3.65 5.40 5.40 5.66 5.66
B: -1.17 -1.15 -0.90 -0.56 -0.38 -0.09 -0.08 0.00 2.60 2.89 3.55 4.02 4.67 4.83 5.58 5.93
A: -1.20 -1.14 -0.89 -0.55 -0.37 -0.12 -0.08 0.01 2.65 2.89 3.58 4.01 5.19 5.20 5.71 5.78
E: -1.25 -1.25 -0.57 -0.57 -0.30 -0.30 -0.04 -0.04 2.84 2.84 3.67 3.67 5.57 5.57 5.93 5.93
C_2: -1.26 -1.26 -0.56 -0.56 -0.32 -0.32 -0.04 -0.04 2.82 2.82 3.70 3.70 5.64 5.64 5.85 5.85
Y_2: -1.18 -1.15 -0.88 -0.57 -0.33 -0.10 -0.06 -0.02 2.66 2.87 3.56 4.01 4.93 5.13 5.54 6.07
0.5 of the way from Γ to Z: -1.23 -1.16 -0.74 -0.57 -0.36 -0.16 -0.08 -0.01 2.69 2.88 3.55 3.89 4.26 5.64 5.73 6.00
0.5 of the way from Z to D: -1.24 -1.24 -0.57 -0.57 -0.32 -0.32 -0.04 -0.04 2.81 2.81 3.66 3.66 5.33 5.33 5.64 5.64
0.5 of the way from D to B: -1.22 -1.21 -0.76 -0.55 -0.38 -0.16 -0.08 0.00 2.68 2.87 3.56 3.87 4.95 5.14 5.57 5.76
0.5 of the way from B to Γ: -1.20 -1.12 -0.89 -0.58 -0.37 -0.09 -0.07 -0.01 2.61 2.88 3.53 4.02 4.09 5.43 5.74 5.85
0.5 of the way from Γ to A: -1.20 -1.12 -0.88 -0.57 -0.36 -0.10 -0.07 -0.01 2.63 2.88 3.56 4.01 4.29 5.50 5.79 5.93
0.5 of the way from A to E: -1.23 -1.19 -0.76 -0.54 -0.36 -0.16 -0.10 0.00 2.71 2.89 3.58 3.89 5.34 5.41 5.84 5.86
0.5 of the way from E to Z: -1.24 -1.24 -0.56 -0.56 -0.31 -0.31 -0.04 -0.04 2.83 2.83 3.67 3.67 5.46 5.46 5.71 5.71
0.5 of the way from Z to C_2: -1.24 -1.24 -0.56 -0.56 -0.32 -0.32 -0.04 -0.04 2.82 2.82 3.69 3.69 5.41 5.41 5.80 5.80
0.5 of the way from C_2 to Y_2: -1.23 -1.20 -0.75 -0.55 -0.35 -0.15 -0.08 -0.01 2.72 2.87 3.58 3.90 5.19 5.36 5.67 6.04
0.5 of the way from Y_2 to Γ: -1.20 -1.12 -0.88 -0.58 -0.34 -0.10 -0.06 -0.02 2.64 2.88 3.54 4.01 4.20 5.56 5.68 6.04
The bands nearest the valence top, in eV from it, for the down spin:
Γ: -2.39 -2.17 -2.12 -1.91 -1.80 -1.65 -1.14 -1.09 3.45 3.60 3.77 3.95 4.01 4.03 4.05 4.23
Z: -2.26 -2.26 -2.04 -2.04 -1.72 -1.72 -1.18 -1.18 3.73 3.73 3.88 3.88 4.03 4.03 4.17 4.17
D: -2.24 -2.24 -2.08 -2.08 -1.67 -1.67 -1.21 -1.21 3.73 3.73 3.88 3.88 4.02 4.02 4.18 4.18
B: -2.35 -2.22 -2.00 -2.00 -1.77 -1.66 -1.13 -1.12 3.42 3.63 3.83 3.95 4.01 4.01 4.23 4.33
A: -2.35 -2.25 -2.06 -1.94 -1.71 -1.68 -1.13 -1.12 3.43 3.65 3.87 3.92 4.01 4.03 4.26 4.33
E: -2.28 -2.28 -2.04 -2.04 -1.70 -1.70 -1.21 -1.21 3.73 3.73 3.88 3.88 4.04 4.04 4.21 4.21
C_2: -2.23 -2.23 -2.06 -2.06 -1.68 -1.68 -1.21 -1.21 3.75 3.75 3.89 3.89 4.03 4.03 4.18 4.18
Y_2: -2.38 -2.18 -2.00 -1.96 -1.75 -1.69 -1.16 -1.09 3.44 3.65 3.88 3.94 4.01 4.04 4.21 4.33
0.5 of the way from Γ to Z: -2.34 -2.20 -2.11 -1.95 -1.77 -1.67 -1.17 -1.13 3.58 3.63 3.83 3.96 4.01 4.06 4.16 4.28
0.5 of the way from Z to D: -2.25 -2.25 -2.07 -2.07 -1.69 -1.69 -1.20 -1.20 3.73 3.73 3.88 3.88 4.03 4.03 4.17 4.17
0.5 of the way from D to B: -2.30 -2.23 -2.06 -2.04 -1.72 -1.66 -1.17 -1.17 3.56 3.66 3.82 3.98 4.00 4.05 4.16 4.26
0.5 of the way from B to Γ: -2.37 -2.20 -2.07 -1.94 -1.78 -1.65 -1.15 -1.09 3.43 3.61 3.82 3.95 4.01 4.02 4.21 4.28
0.5 of the way from Γ to A: -2.37 -2.22 -2.09 -1.93 -1.77 -1.65 -1.14 -1.10 3.44 3.62 3.86 3.94 3.99 4.03 4.24 4.33
0.5 of the way from A to E: -2.31 -2.26 -2.07 -1.97 -1.71 -1.69 -1.17 -1.16 3.56 3.68 3.84 3.96 4.00 4.10 4.18 4.29
0.5 of the way from E to Z: -2.27 -2.27 -2.04 -2.04 -1.71 -1.71 -1.19 -1.19 3.73 3.73 3.88 3.88 4.03 4.03 4.19 4.19
0.5 of the way from Z to C_2: -2.25 -2.25 -2.05 -2.05 -1.70 -1.70 -1.19 -1.19 3.74 3.74 3.88 3.88 4.03 4.03 4.17 4.17
0.5 of the way from C_2 to Y_2: -2.33 -2.18 -2.03 -2.02 -1.73 -1.67 -1.19 -1.14 3.58 3.68 3.85 3.97 4.01 4.10 4.15 4.26
0.5 of the way from Y_2 to Γ: -2.38 -2.18 -2.06 -1.93 -1.78 -1.67 -1.15 -1.08 3.45 3.62 3.86 3.95 4.00 4.04 4.20 4.33
The density of states per eV and atom, smeared by 0.1 eV, against the energy in eV from the valence top. An orbital's share counts only what lies in the atoms' spheres. Energies with no states are left out. Columns: total, B s, B p, O p, K s, K d, Cr d, up, down.
-7.4: 0.01 0.00 0.00 0.01 0.00 0.00 0.00 0.01 0.00
-7.2: 0.28 0.05 0.00 0.14 0.00 0.00 0.01 0.23 0.05
-7.0: 0.47 0.08 0.01 0.24 0.00 0.00 0.01 0.17 0.30
-6.8: 0.09 0.01 0.00 0.04 0.00 0.00 0.00 0.02 0.07
-6.6: 0.27 0.02 0.02 0.14 0.00 0.00 0.01 0.23 0.03
-6.4: 0.78 0.05 0.06 0.41 0.01 0.00 0.03 0.47 0.31
-6.2: 0.96 0.06 0.09 0.52 0.01 0.00 0.03 0.39 0.57
-6.0: 0.47 0.01 0.06 0.27 0.00 0.00 0.01 0.14 0.33
-5.8: 0.13 0.00 0.01 0.07 0.00 0.00 0.01 0.12 0.02
-5.6: 0.30 0.00 0.04 0.16 0.00 0.00 0.01 0.16 0.15
-5.4: 0.40 0.00 0.05 0.21 0.00 0.00 0.01 0.19 0.20
-5.2: 0.68 0.00 0.09 0.38 0.00 0.00 0.03 0.40 0.28
-5.0: 0.80 0.01 0.09 0.45 0.00 0.00 0.02 0.35 0.46
-4.8: 0.35 0.01 0.04 0.19 0.00 0.00 0.01 0.19 0.16
-4.6: 0.40 0.00 0.04 0.21 0.00 0.00 0.01 0.20 0.19
-4.4: 0.29 0.00 0.03 0.15 0.00 0.00 0.00 0.08 0.20
-4.2: 0.21 0.00 0.02 0.13 0.00 0.00 0.01 0.14 0.07
-4.0: 0.32 0.00 0.03 0.20 0.00 0.00 0.01 0.16 0.16
-3.8: 0.26 0.00 0.02 0.17 0.00 0.00 0.01 0.10 0.16
-3.6: 0.26 0.00 0.01 0.16 0.00 0.00 0.04 0.21 0.05
-3.4: 0.47 0.00 0.01 0.29 0.00 0.00 0.05 0.25 0.22
-3.2: 0.52 0.00 0.01 0.33 0.00 0.00 0.04 0.30 0.22
-3.0: 0.80 0.00 0.02 0.53 0.01 0.01 0.04 0.44 0.36
-2.8: 1.00 0.00 0.02 0.68 0.01 0.01 0.05 0.53 0.48
-2.6: 0.94 0.00 0.02 0.65 0.01 0.01 0.04 0.36 0.57
-2.4: 0.72 0.00 0.01 0.50 0.00 0.00 0.03 0.34 0.38
-2.2: 0.69 0.00 0.01 0.48 0.01 0.01 0.02 0.35 0.35
-2.0: 0.53 0.00 0.01 0.36 0.00 0.01 0.01 0.22 0.31
-1.8: 0.53 0.00 0.01 0.35 0.00 0.01 0.02 0.29 0.24
-1.6: 0.23 0.00 0.00 0.15 0.00 0.00 0.00 0.03 0.20
-1.4: 0.09 0.00 0.00 0.06 0.00 0.00 0.00 0.06 0.03
-1.2: 0.61 0.00 0.00 0.42 0.01 0.01 0.02 0.31 0.30
-1.0: 0.17 0.00 0.00 0.10 0.00 0.00 0.02 0.07 0.10
-0.8: 0.12 0.00 0.00 0.01 0.00 0.00 0.09 0.11 0.00
-0.6: 0.23 0.00 0.00 0.04 0.00 0.00 0.16 0.23 0.00
-0.4: 0.24 0.00 0.00 0.04 0.00 0.00 0.16 0.24 0.00
-0.2: 0.28 0.00 0.00 0.06 0.00 0.00 0.19 0.28 0.00
0.0: 0.34 0.00 0.00 0.07 0.00 0.00 0.22 0.34 0.00
0.2: 0.02 0.00 0.00 0.00 0.00 0.00 0.02 0.02 0.00
2.6: 0.10 0.00 0.00 0.01 0.00 0.00 0.07 0.10 0.00
2.8: 0.24 0.00 0.00 0.03 0.00 0.00 0.17 0.24 0.00
3.0: 0.08 0.00 0.00 0.01 0.00 0.00 0.05 0.08 0.00
3.4: 0.10 0.00 0.00 0.01 0.00 0.00 0.07 0.04 0.06
3.6: 0.42 0.00 0.00 0.05 0.00 0.00 0.30 0.18 0.24
3.8: 0.46 0.00 0.00 0.04 0.01 0.00 0.33 0.11 0.35
4.0: 0.63 0.00 0.00 0.05 0.01 0.00 0.47 0.09 0.54
4.2: 0.41 0.00 0.00 0.03 0.01 0.00 0.29 0.03 0.38
4.4: 0.13 0.00 0.00 0.01 0.02 0.00 0.07 0.02 0.12
4.6: 0.07 0.00 0.00 0.01 0.02 0.00 0.01 0.03 0.04
4.8: 0.20 0.00 0.00 0.03 0.02 0.00 0.10 0.03 0.17
5.0: 0.19 0.00 0.00 0.02 0.02 0.00 0.09 0.03 0.16
5.2: 0.20 0.00 0.00 0.02 0.03 0.01 0.07 0.06 0.14
5.4: 0.26 0.00 0.01 0.03 0.04 0.02 0.02 0.14 0.13
5.6: 0.40 0.00 0.03 0.04 0.04 0.05 0.01 0.20 0.20
5.8: 0.41 0.00 0.03 0.05 0.04 0.06 0.01 0.20 0.22
6.0: 0.28 0.00 0.02 0.04 0.03 0.04 0.00 0.15 0.14
6.2: 0.47 0.00 0.04 0.06 0.05 0.08 0.01 0.26 0.21
6.4: 0.37 0.00 0.03 0.05 0.04 0.06 0.01 0.15 0.22
6.6: 0.26 0.00 0.02 0.04 0.03 0.05 0.00 0.14 0.12
6.8: 0.35 0.00 0.03 0.05 0.04 0.07 0.00 0.18 0.17
7.0: 0.33 0.00 0.03 0.04 0.04 0.07 0.00 0.17 0.16
7.2: 0.45 0.00 0.03 0.05 0.05 0.10 0.00 0.23 0.22
7.4: 0.41 0.00 0.02 0.04 0.05 0.12 0.00 0.21 0.20
7.6: 0.59 0.00 0.02 0.04 0.06 0.20 0.00 0.30 0.29
7.8: 0.59 0.00 0.02 0.04 0.04 0.22 0.00 0.30 0.29
8.0: 0.65 0.00 0.02 0.04 0.03 0.26 0.00 0.33 0.32
8.2: 0.67 0.00 0.02 0.05 0.02 0.27 0.00 0.33 0.34
8.4: 0.52 0.00 0.02 0.04 0.02 0.22 0.00 0.26 0.27

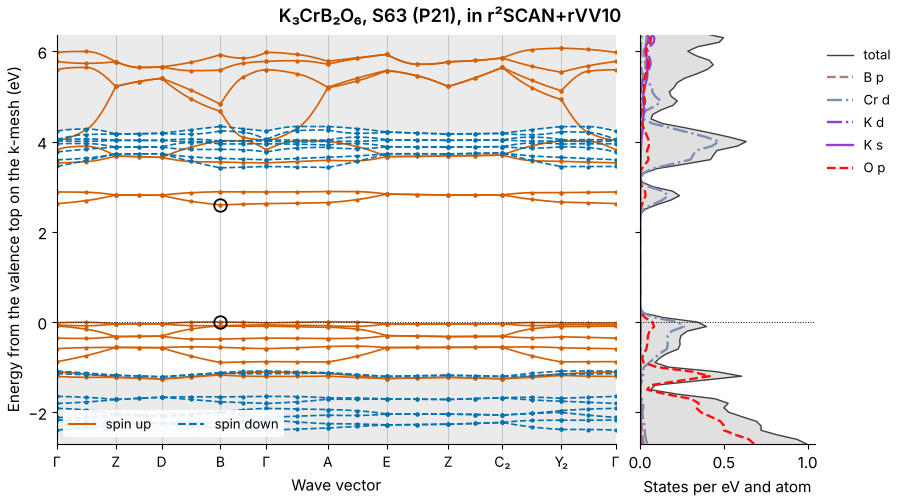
Bands and density of states of S63, in its cell of 24 atoms. The gap is 2.59 eV and direct. The valence top lies at B with most weight on Cr d, and the conduction bottom at B with most on Cr d. Dots are calculated levels and lines join them in order of energy; only 16 bands round the valence top were kept for each spin, and any others lie in the grey areas. Rings mark the band edges.

S9, an ordered state, has 48 atoms in the cell that was calculated.
Its relaxation, from the learned potential's structure, with the volume in Å³/atom, the pressure in GPa, the largest force in eV/Å and the energy in meV/atom above the last step's:
14.581 0.00 0.102 +0.42
14.337 +0.58 0.104 +0.32
14.470 -0.13 0.046 +0.03
14.440 +0.03 0.025 0.00
Relaxed:
P212121; a 6.258, b 7.552, c 14.668, α 90.0, β 90.0, γ 90.0
K 4a 0.966 0.617 0.682
K 4a 0.960 0.114 0.283
K 4a 0.186 0.137 0.529
Cr 4a 0.829 0.117 0.056
B 4a 0.225 0.632 0.858
B 4a 0.903 0.839 0.428
O 4a 0.436 0.603 0.890
O 4a 0.877 0.706 0.494
O 4a 0.110 0.472 0.862
O 4a 0.788 0.990 0.441
O 4a 0.145 0.786 0.833
O 4a 0.050 0.805 0.362
K has 6 to 8 O at 2.57–3.12 Å (uncounted ones from 3.12); Cr has 6 O at 1.94–2.09 Å; B has 3 O at 1.32–1.42 Å.
By those neighbours, the K polyhedra share corners, edges and faces with one another and form a three-dimensional network; the Cr polyhedra share corners with one another and form chains; no two B share an anion. All the bonds between cations and anions together form a three-dimensional network.

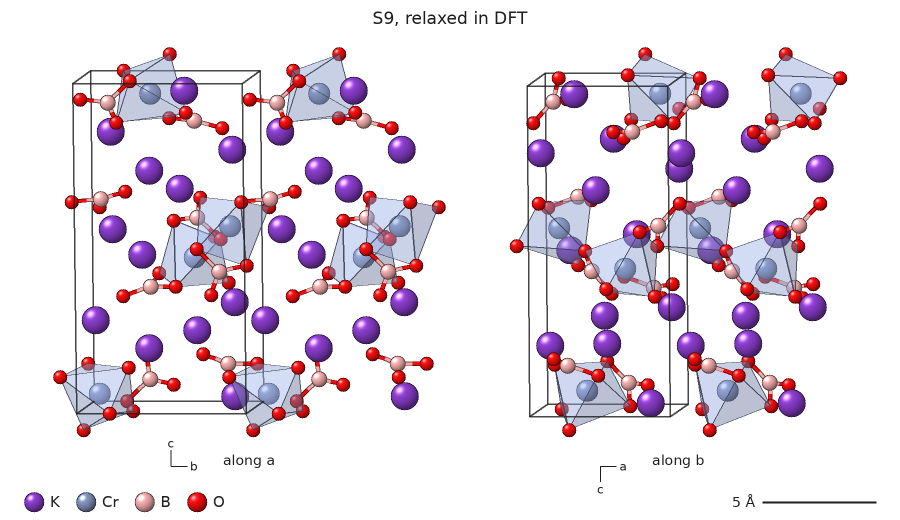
S9, relaxed in DFT, seen along a (left) and along b (right), with its conventional cell outlined. Polyhedra are drawn round Cr, and the bonds of K are left out.

Volume 14.44 Å³/atom. Energy +17.7 meV/atom above DFT's lowest, where the learned potential had +13.2 above its own lowest of these.
On the final k-mesh, 4×3×2, the largest force is 0.028 eV/Å.
The gap is 2.74 eV, and direct.
The valence top lies at k = (0.000, 0.333, 0.000) in the calculated cell's axes in the up spin, and is, by the weights at the k-mesh's own edge, 78% Cr d and 20% O p. Its inverse masses along x, y and z are 0.03, 0.05 and 0.02 per electron mass.
The conduction bottom lies at k = (0.000, 0.333, 0.000) in the calculated cell's axes in the up spin, and is, by the weights at the k-mesh's own edge, 80% Cr d, 12% O p and 3% O s. Its inverse masses along x, y and z are 0.33, 0.07 and 0.01 per electron mass.
The net moment's size is 12.00 μB for the 48 atoms, with Cr 2.68 in the atoms' spheres.
The relaxation and the bands in r²SCAN+rVV10 took 9481 s on 16 CPU cores (Intel(R) Xeon(R) Processor).
The density of states per eV and atom, smeared by 0.1 eV, against the energy in eV from the valence top. An orbital's share counts only what lies in the atoms' spheres. Energies with no states are left out. Columns: total, B s, B p, O p, K s, K d, Cr d, up, down.
-7.4: 0.01 0.00 0.00 0.01 0.00 0.00 0.00 0.01 0.00
-7.2: 0.29 0.05 0.00 0.14 0.00 0.00 0.01 0.24 0.05
-7.0: 0.47 0.09 0.00 0.24 0.00 0.00 0.01 0.16 0.31
-6.8: 0.09 0.01 0.00 0.04 0.00 0.00 0.00 0.03 0.06
-6.6: 0.34 0.03 0.02 0.17 0.00 0.00 0.01 0.29 0.05
-6.4: 0.86 0.06 0.07 0.45 0.00 0.00 0.03 0.49 0.37
-6.2: 0.94 0.04 0.10 0.52 0.01 0.00 0.03 0.38 0.56
-6.0: 0.34 0.01 0.04 0.19 0.00 0.00 0.01 0.08 0.26
-5.8: 0.14 0.00 0.01 0.07 0.00 0.00 0.01 0.12 0.01
-5.6: 0.43 0.01 0.05 0.22 0.00 0.00 0.01 0.24 0.18
-5.4: 0.42 0.00 0.05 0.23 0.00 0.00 0.01 0.19 0.24
-5.2: 0.83 0.01 0.10 0.46 0.01 0.00 0.03 0.48 0.35
-5.0: 0.69 0.01 0.08 0.39 0.00 0.00 0.02 0.26 0.43
-4.8: 0.32 0.00 0.03 0.17 0.00 0.00 0.01 0.21 0.11
-4.6: 0.41 0.00 0.05 0.21 0.00 0.00 0.01 0.15 0.26
-4.4: 0.12 0.00 0.01 0.06 0.00 0.00 0.00 0.03 0.08
-4.2: 0.17 0.00 0.01 0.10 0.00 0.00 0.01 0.14 0.03
-4.0: 0.39 0.00 0.03 0.25 0.00 0.00 0.02 0.21 0.18
-3.8: 0.35 0.00 0.02 0.22 0.00 0.00 0.03 0.17 0.18
-3.6: 0.35 0.00 0.01 0.21 0.00 0.00 0.04 0.23 0.12
-3.4: 0.40 0.00 0.01 0.26 0.00 0.00 0.03 0.13 0.28
-3.2: 0.52 0.00 0.01 0.33 0.00 0.00 0.04 0.42 0.10
-3.0: 0.96 0.00 0.02 0.64 0.01 0.01 0.05 0.51 0.45
-2.8: 0.99 0.00 0.02 0.68 0.01 0.01 0.04 0.43 0.56
-2.6: 0.83 0.00 0.01 0.58 0.00 0.01 0.03 0.38 0.45
-2.4: 0.78 0.00 0.01 0.55 0.00 0.01 0.02 0.30 0.47
-2.2: 0.45 0.00 0.01 0.30 0.00 0.00 0.02 0.31 0.14
-2.0: 0.84 0.00 0.01 0.57 0.01 0.01 0.02 0.40 0.44
-1.8: 0.44 0.00 0.00 0.31 0.00 0.00 0.01 0.10 0.34
-1.6: 0.05 0.00 0.00 0.03 0.00 0.00 0.00 0.03 0.02
-1.4: 0.48 0.00 0.00 0.33 0.00 0.01 0.02 0.30 0.19
-1.2: 0.31 0.00 0.00 0.22 0.00 0.00 0.01 0.09 0.22
-1.0: 0.02 0.00 0.00 0.01 0.00 0.00 0.01 0.02 0.01
-0.8: 0.11 0.00 0.00 0.01 0.00 0.00 0.08 0.11 0.00
-0.6: 0.21 0.00 0.00 0.04 0.00 0.00 0.15 0.21 0.00
-0.4: 0.26 0.00 0.00 0.05 0.00 0.00 0.18 0.26 0.00
-0.2: 0.38 0.00 0.00 0.08 0.00 0.00 0.25 0.38 0.00
0.0: 0.26 0.00 0.00 0.05 0.00 0.00 0.17 0.26 0.00
0.2: 0.01 0.00 0.00 0.00 0.00 0.00 0.01 0.01 0.00
2.6: 0.02 0.00 0.00 0.00 0.00 0.00 0.02 0.02 0.00
2.8: 0.24 0.00 0.00 0.03 0.00 0.00 0.17 0.24 0.00
3.0: 0.15 0.00 0.00 0.02 0.00 0.00 0.10 0.15 0.00
3.4: 0.07 0.00 0.00 0.00 0.00 0.00 0.05 0.01 0.06
3.6: 0.47 0.00 0.00 0.05 0.00 0.00 0.33 0.19 0.28
3.8: 0.59 0.00 0.00 0.06 0.01 0.00 0.42 0.16 0.43
4.0: 0.50 0.00 0.00 0.04 0.01 0.00 0.35 0.07 0.43
4.2: 0.37 0.00 0.00 0.03 0.02 0.00 0.25 0.02 0.35
4.4: 0.19 0.00 0.00 0.02 0.02 0.00 0.10 0.04 0.16
4.6: 0.08 0.00 0.00 0.01 0.02 0.00 0.01 0.03 0.05
4.8: 0.18 0.00 0.00 0.02 0.02 0.01 0.08 0.03 0.15
5.0: 0.24 0.00 0.00 0.03 0.02 0.01 0.12 0.04 0.20
5.2: 0.27 0.00 0.00 0.03 0.03 0.02 0.07 0.11 0.16
5.4: 0.28 0.00 0.01 0.03 0.04 0.03 0.03 0.11 0.17
5.6: 0.26 0.00 0.01 0.03 0.03 0.04 0.01 0.16 0.10
5.8: 0.40 0.00 0.02 0.04 0.04 0.06 0.01 0.19 0.21
6.0: 0.37 0.00 0.03 0.05 0.04 0.06 0.01 0.18 0.18
6.2: 0.41 0.00 0.04 0.05 0.04 0.06 0.01 0.21 0.20
6.4: 0.45 0.00 0.04 0.06 0.04 0.07 0.01 0.22 0.23
6.6: 0.40 0.00 0.03 0.05 0.04 0.07 0.01 0.19 0.21
6.8: 0.47 0.00 0.04 0.06 0.05 0.09 0.00 0.24 0.23
7.0: 0.40 0.00 0.03 0.05 0.03 0.08 0.00 0.18 0.22
7.2: 0.31 0.00 0.02 0.04 0.02 0.07 0.00 0.16 0.16
7.4: 0.45 0.00 0.02 0.03 0.03 0.13 0.00 0.24 0.20
7.6: 0.57 0.00 0.02 0.04 0.03 0.18 0.00 0.28 0.29
7.8: 0.46 0.00 0.02 0.03 0.02 0.16 0.00 0.22 0.24
8.0: 0.49 0.00 0.01 0.03 0.02 0.18 0.00 0.25 0.24
8.2: 0.44 0.00 0.01 0.03 0.02 0.18 0.00 0.21 0.23
8.4: 0.47 0.00 0.02 0.03 0.02 0.20 0.00 0.23 0.24
8.6: 0.40 0.00 0.01 0.02 0.01 0.18 0.00 0.20 0.20

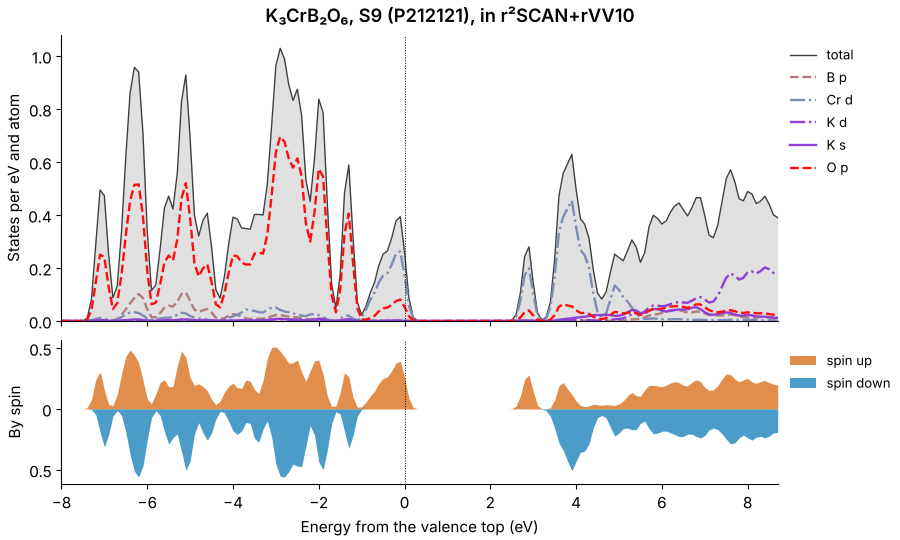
Density of states of S9, smeared by 0.1 eV. The gap on the k-mesh is 2.74 eV. The valence top has most weight on Cr d, and the conduction bottom on Cr d. No bands along a path were calculated for this cell of 48 atoms.
